# The electronic structure of Dy5Al2N3F12, state by state

The nominal charges in Dy5Al2N3F12 are Dy +3, Al +3, N -3 and F -1. A search with a learned interatomic potential found its low states, of which a few were chosen to stand for the rest. The states were relaxed in DFT (VASP 6.6.1, r²SCAN+rVV10, PAW, a cutoff of 600 eV, no spin-orbit coupling and no U), keeping their symmetry. They were picked by the potential's energies, as the lowest states of the close polymorphs and of some unlike ones, so some low states are left out. The relaxations used a coarser k-mesh than the final energies and bands. The 4f electrons of Dy were held in the core. A structure is given by its space group, its conventional cell in Å and degrees, and one atom of each site, with its Wyckoff position and fractional coordinates. Wave vectors and meshes refer to the primitive cell that was calculated, which isn't always the one printed. An atom's neighbours are those within 1.2 times the distance of its nearest, with each distance scaled by the two atoms' covalent radii, and any within the sum of those radii.

S1, an ordered state, has 44 atoms in the cell that was calculated.
Its relaxation, from the learned potential's structure, with the volume in Å³/atom, the pressure in GPa, the largest force in eV/Å and the energy in meV/atom above the last step's:
13.514 -1.98 0.201 +2.10
13.246 -0.35 0.203 +0.59
13.226 +0.06 0.037 0.00
Relaxed:
P1; a 5.924, b 7.816, c 13.298, α 73.1, β 87.2, γ 81.1
Dy 0.170 0.961 0.090
Dy 0.671 0.048 0.913
Dy 0.836 0.928 0.351
Dy 0.352 0.827 0.531
Dy 0.842 0.365 0.472
Dy 0.336 0.272 0.651
Dy 0.222 0.800 0.799
Dy 0.718 0.601 0.205
Dy 0.820 0.537 0.754
Dy 0.316 0.292 0.252
Al 0.994 0.651 0.996
Al 0.494 0.645 0.008
Al 0.121 0.312 0.938
Al 0.619 0.248 0.066
N 0.031 0.556 0.885
N 0.528 0.440 0.119
N 0.384 0.180 0.005
N 0.883 0.183 0.998
N 0.221 0.792 0.976
N 0.720 0.767 0.027
F 0.450 0.035 0.384
F 0.145 0.759 0.424
F 0.646 0.178 0.578
F 0.214 0.328 0.488
F 0.520 0.736 0.692
F 0.096 0.696 0.664
F 0.720 0.815 0.516
F 0.950 0.413 0.621
F 0.120 0.288 0.801
F 0.617 0.090 0.203
F 0.966 0.102 0.433
F 0.588 0.366 0.340
F 0.934 0.811 0.216
F 0.437 0.022 0.786
F 0.224 0.019 0.625
F 0.016 0.436 0.311
F 0.477 0.525 0.565
F 0.715 0.652 0.377
F 0.093 0.095 0.237
F 0.592 0.328 0.766
F 0.399 0.766 0.215
F 0.904 0.978 0.787
F 0.544 0.590 0.884
F 0.041 0.474 0.120
Dy has 6 to 8 N/F at 2.14–2.47 Å; Al has 4 N/F at 1.82–1.88 Å.
By those neighbours, the Dy polyhedra share corners, edges and faces with one another and form a three-dimensional network; the Al polyhedra share corners with one another and form chains. All the bonds between cations and anions together form a three-dimensional network.

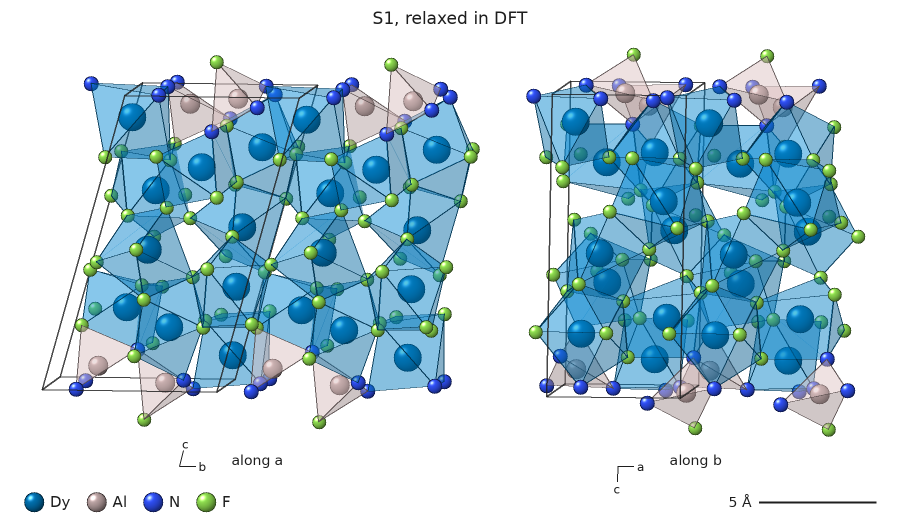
S1, relaxed in DFT, seen along a (left) and along b (right), with its conventional cell outlined. Polyhedra are drawn round Dy and Al.

Volume 13.23 Å³/atom. Energy 0.0 meV/atom above DFT's lowest, where the learned potential had 0.0 above its own lowest of these.
On the final k-mesh, 4×3×2, the largest force is 0.034 eV/Å.
The gap is 4.19 eV, and direct to within 0.005 eV.
The valence top lies at k = (0.000, 0.000, 0.500) in the calculated cell's axes, and is 71% N p, 13% Dy d, 8% Dy p and 4% F p. Its inverse masses along x, y and z are 0.54, 0.09 and 0.00 per electron mass.
The conduction bottom lies at k = (0.000, 0.000, 0.000) in the calculated cell's axes, and is 33% Dy s, 31% Dy d, 14% F s and 10% N s. Its inverse masses along x, y and z are 1.71, 1.75 and 1.46 per electron mass.
The relaxation and the bands in r²SCAN+rVV10 took 1839 s on 16 CPU cores (Intel(R) Xeon(R) Processor).
The bands nearest the valence top, in eV from it:
Γ: -0.94 -0.94 -0.80 -0.71 -0.48 -0.34 -0.06 0.00 4.19 4.76 4.91 4.92 5.04 5.08 5.23 5.30
X: -1.02 -1.01 -0.75 -0.74 -0.55 -0.54 -0.32 -0.32 4.85 4.87 4.94 4.98 5.11 5.15 5.40 5.42
Y: -0.94 -0.94 -0.80 -0.71 -0.48 -0.34 -0.06 0.00 4.39 4.73 4.79 4.86 5.05 5.09 5.21 5.28
Z: -1.07 -0.98 -0.89 -0.76 -0.50 -0.31 -0.17 -0.01 4.74 4.85 4.90 4.98 5.08 5.09 5.32 5.45
R: -1.26 -1.25 -0.74 -0.73 -0.54 -0.53 -0.16 -0.15 4.87 4.90 4.97 4.98 5.12 5.17 5.46 5.47
T: -1.07 -0.98 -0.89 -0.76 -0.50 -0.31 -0.17 -0.01 4.72 4.87 4.89 4.99 5.07 5.10 5.32 5.43
U: -1.26 -1.25 -0.74 -0.73 -0.54 -0.53 -0.16 -0.15 4.87 4.91 4.97 4.98 5.13 5.16 5.46 5.47
V: -1.02 -1.01 -0.75 -0.74 -0.55 -0.54 -0.32 -0.32 4.85 4.87 4.94 4.98 5.12 5.15 5.43 5.44
0.2 of the way from Γ to X: -1.03 -0.94 -0.74 -0.69 -0.51 -0.41 -0.09 -0.03 4.27 4.76 4.90 4.93 5.05 5.09 5.24 5.30
0.4 of the way from Γ to X: -1.14 -0.95 -0.70 -0.65 -0.61 -0.50 -0.15 -0.09 4.47 4.78 4.90 4.94 5.08 5.11 5.24 5.31
0.6 of the way from Γ to X: -1.18 -0.93 -0.80 -0.66 -0.60 -0.53 -0.24 -0.18 4.71 4.80 4.89 4.95 5.12 5.14 5.27 5.34
0.8 of the way from Γ to X: -1.09 -0.92 -0.85 -0.68 -0.57 -0.54 -0.31 -0.27 4.83 4.87 4.90 4.96 5.12 5.15 5.35 5.43
0.2 of the way from Y to Γ: -0.94 -0.94 -0.80 -0.71 -0.48 -0.34 -0.06 0.00 4.36 4.76 4.79 4.87 5.05 5.09 5.21 5.28
0.4 of the way from Y to Γ: -0.94 -0.94 -0.80 -0.71 -0.48 -0.34 -0.06 0.00 4.30 4.77 4.83 4.88 5.04 5.08 5.23 5.27
0.6 of the way from Y to Γ: -0.94 -0.94 -0.80 -0.71 -0.48 -0.34 -0.06 0.00 4.24 4.76 4.88 4.89 5.04 5.08 5.24 5.28
0.8 of the way from Y to Γ: -0.94 -0.94 -0.80 -0.71 -0.48 -0.34 -0.06 0.00 4.21 4.76 4.90 4.92 5.04 5.08 5.24 5.29
0.2 of the way from Γ to Z: -0.96 -0.94 -0.80 -0.72 -0.48 -0.34 -0.07 0.00 4.24 4.77 4.90 4.93 5.05 5.08 5.22 5.32
0.4 of the way from Γ to Z: -0.99 -0.96 -0.78 -0.75 -0.49 -0.34 -0.10 -0.01 4.37 4.79 4.90 4.95 5.07 5.09 5.22 5.36
0.6 of the way from Γ to Z: -1.04 -0.98 -0.79 -0.77 -0.50 -0.33 -0.13 -0.01 4.54 4.83 4.89 4.96 5.08 5.09 5.25 5.41
0.8 of the way from Γ to Z: -1.06 -0.98 -0.85 -0.76 -0.50 -0.31 -0.16 -0.01 4.68 4.85 4.89 4.97 5.09 5.09 5.30 5.44
0.2 of the way from R to Γ: -1.34 -1.09 -0.81 -0.69 -0.54 -0.50 -0.24 -0.10 4.83 4.91 4.97 4.98 5.09 5.17 5.42 5.47
0.4 of the way from R to Γ: -1.19 -0.92 -0.90 -0.66 -0.56 -0.43 -0.30 -0.06 4.73 4.87 4.94 4.97 5.07 5.15 5.32 5.45
0.6 of the way from R to Γ: -1.07 -0.96 -0.78 -0.61 -0.60 -0.41 -0.24 -0.04 4.52 4.79 4.92 4.95 5.08 5.13 5.24 5.37
0.8 of the way from R to Γ: -0.99 -0.96 -0.77 -0.67 -0.48 -0.40 -0.11 -0.01 4.29 4.76 4.91 4.93 5.06 5.10 5.22 5.32
0.2 of the way from Γ to T: -0.96 -0.94 -0.80 -0.72 -0.48 -0.34 -0.07 0.00 4.24 4.77 4.90 4.93 5.05 5.08 5.22 5.32
0.4 of the way from Γ to T: -0.99 -0.96 -0.78 -0.75 -0.49 -0.34 -0.10 -0.01 4.36 4.79 4.90 4.95 5.07 5.09 5.21 5.36
0.6 of the way from Γ to T: -1.04 -0.98 -0.79 -0.77 -0.50 -0.33 -0.13 -0.01 4.53 4.83 4.90 4.97 5.08 5.09 5.25 5.40
0.8 of the way from Γ to T: -1.06 -0.99 -0.85 -0.76 -0.50 -0.31 -0.16 -0.01 4.67 4.86 4.90 4.99 5.08 5.10 5.30 5.43
0.2 of the way from U to Γ: -1.34 -1.09 -0.81 -0.69 -0.54 -0.50 -0.24 -0.10 4.83 4.92 4.95 4.99 5.10 5.15 5.42 5.46
0.4 of the way from U to Γ: -1.19 -0.92 -0.90 -0.66 -0.56 -0.43 -0.30 -0.06 4.74 4.87 4.92 4.98 5.07 5.14 5.33 5.44
0.6 of the way from U to Γ: -1.07 -0.96 -0.78 -0.61 -0.60 -0.41 -0.24 -0.04 4.52 4.79 4.91 4.95 5.08 5.13 5.24 5.38
0.8 of the way from U to Γ: -0.99 -0.96 -0.77 -0.67 -0.48 -0.40 -0.11 -0.01 4.29 4.76 4.91 4.93 5.06 5.10 5.22 5.32
0.2 of the way from Γ to V: -1.03 -0.94 -0.74 -0.69 -0.51 -0.41 -0.09 -0.03 4.28 4.76 4.90 4.92 5.05 5.09 5.24 5.29
0.4 of the way from Γ to V: -1.14 -0.95 -0.70 -0.65 -0.61 -0.50 -0.15 -0.09 4.50 4.78 4.89 4.92 5.08 5.11 5.24 5.31
0.6 of the way from Γ to V: -1.18 -0.93 -0.80 -0.66 -0.60 -0.53 -0.24 -0.18 4.74 4.82 4.88 4.95 5.10 5.14 5.29 5.34
0.8 of the way from Γ to V: -1.09 -0.92 -0.85 -0.68 -0.57 -0.54 -0.31 -0.27 4.83 4.87 4.91 4.98 5.11 5.15 5.39 5.41
The density of states per eV and atom, smeared by 0.1 eV, against the energy in eV from the valence top. An orbital's share counts only what lies in the atoms' spheres. Energies with no states are left out. Columns: total, N p, F p, Dy p, Dy d.
-7.6: 0.05 0.00 0.03 0.00 0.00
-7.4: 0.37 0.00 0.25 0.01 0.03
-7.2: 0.44 0.00 0.30 0.01 0.03
-7.0: 0.29 0.00 0.20 0.01 0.03
-6.8: 0.40 0.00 0.27 0.01 0.04
-6.6: 0.79 0.00 0.54 0.02 0.08
-6.4: 0.93 0.00 0.64 0.03 0.09
-6.2: 0.84 0.00 0.59 0.03 0.07
-6.0: 0.94 0.00 0.67 0.04 0.07
-5.8: 1.12 0.01 0.82 0.05 0.07
-5.6: 1.12 0.01 0.83 0.05 0.07
-5.4: 1.17 0.00 0.88 0.06 0.06
-5.2: 1.04 0.00 0.80 0.05 0.05
-5.0: 1.08 0.00 0.84 0.05 0.05
-4.8: 1.09 0.01 0.86 0.04 0.04
-4.6: 1.23 0.01 0.97 0.04 0.04
-4.4: 1.06 0.01 0.84 0.03 0.03
-4.2: 1.06 0.01 0.84 0.02 0.03
-4.0: 0.86 0.02 0.67 0.02 0.02
-3.8: 0.50 0.03 0.36 0.01 0.01
-3.6: 0.25 0.03 0.14 0.01 0.01
-3.4: 0.07 0.02 0.02 0.00 0.00
-3.2: 0.08 0.03 0.01 0.00 0.00
-3.0: 0.09 0.03 0.01 0.00 0.01
-2.8: 0.21 0.08 0.02 0.01 0.01
-2.6: 0.14 0.05 0.01 0.01 0.01
-2.4: 0.16 0.06 0.02 0.01 0.01
-2.2: 0.19 0.08 0.02 0.01 0.01
-2.0: 0.21 0.09 0.02 0.01 0.01
-1.8: 0.23 0.10 0.02 0.01 0.02
-1.6: 0.26 0.12 0.01 0.01 0.02
-1.4: 0.23 0.10 0.01 0.01 0.02
-1.2: 0.25 0.11 0.01 0.01 0.02
-1.0: 0.31 0.15 0.01 0.02 0.03
-0.8: 0.35 0.18 0.01 0.02 0.04
-0.6: 0.35 0.18 0.01 0.02 0.03
-0.4: 0.24 0.13 0.01 0.01 0.02
-0.2: 0.26 0.14 0.01 0.02 0.03
0.0: 0.15 0.08 0.00 0.01 0.02
0.2: 0.01 0.00 0.00 0.00 0.00
4.2: 0.01 0.00 0.00 0.00 0.00
4.4: 0.01 0.00 0.00 0.00 0.00
4.6: 0.09 0.00 0.00 0.00 0.04
4.8: 0.41 0.01 0.02 0.01 0.26
5.0: 0.59 0.01 0.04 0.01 0.38
5.2: 0.39 0.01 0.03 0.01 0.25
5.4: 0.54 0.01 0.03 0.01 0.35
5.6: 0.71 0.02 0.04 0.02 0.46
5.8: 0.60 0.01 0.03 0.02 0.38
6.0: 0.61 0.02 0.03 0.02 0.39
6.2: 0.67 0.01 0.03 0.02 0.43
6.4: 0.65 0.01 0.03 0.02 0.42
6.6: 0.58 0.01 0.03 0.02 0.36
6.8: 0.64 0.02 0.04 0.02 0.39
7.0: 0.58 0.01 0.04 0.02 0.36
7.2: 0.65 0.01 0.05 0.02 0.41
7.4: 0.63 0.01 0.05 0.03 0.40
7.6: 0.56 0.01 0.05 0.02 0.35
7.8: 0.53 0.01 0.05 0.02 0.33
8.0: 0.56 0.01 0.05 0.03 0.32
8.2: 0.50 0.01 0.04 0.03 0.27
8.4: 0.50 0.01 0.05 0.03 0.26
8.6: 0.48 0.01 0.04 0.03 0.26
8.8: 0.52 0.02 0.05 0.03 0.28
9.0: 0.32 0.01 0.03 0.02 0.15
9.2: 0.28 0.01 0.02 0.02 0.11
9.4: 0.29 0.01 0.02 0.03 0.10
9.6: 0.30 0.02 0.02 0.03 0.11
9.8: 0.33 0.02 0.03 0.03 0.11
10.0: 0.31 0.02 0.02 0.03 0.09
10.2: 0.25 0.01 0.02 0.03 0.06
10.4: 0.27 0.02 0.02 0.03 0.07
10.6: 0.27 0.02 0.02 0.02 0.06
10.8: 0.33 0.02 0.03 0.03 0.07
11.0: 0.28 0.02 0.02 0.03 0.06
11.2: 0.28 0.02 0.02 0.03 0.06
11.4: 0.34 0.02 0.03 0.04 0.06
11.6: 0.34 0.02 0.03 0.04 0.06
11.8: 0.35 0.02 0.03 0.04 0.06
12.0: 0.39 0.03 0.03 0.05 0.06
12.2: 0.38 0.03 0.03 0.05 0.05
12.4: 0.40 0.03 0.03 0.05 0.05
12.6: 0.35 0.02 0.03 0.05 0.04
12.8: 0.33 0.02 0.02 0.05 0.03
13.0: 0.33 0.02 0.03 0.05 0.03
13.2: 0.34 0.02 0.03 0.05 0.03
13.4: 0.33 0.02 0.03 0.05 0.03
13.6: 0.35 0.01 0.03 0.06 0.03
13.8: 0.35 0.02 0.02 0.07 0.03
14.0: 0.36 0.02 0.02 0.07 0.03

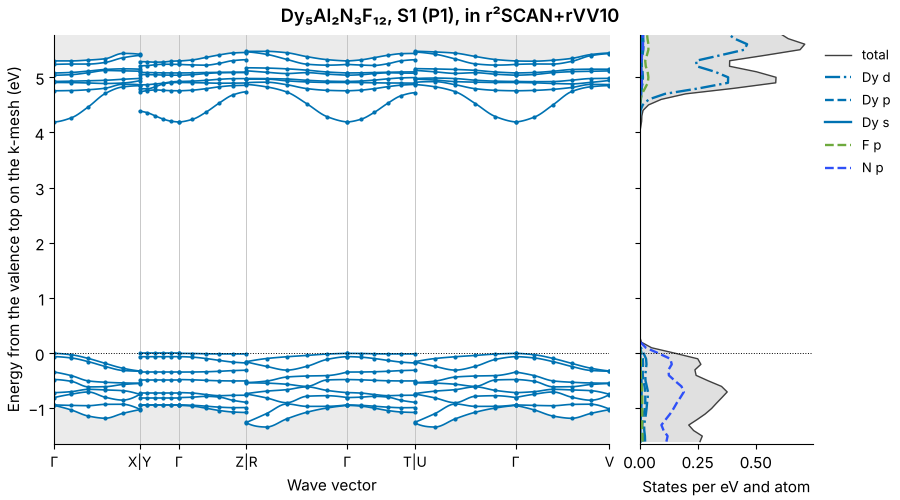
Bands and density of states of S1, in its cell of 44 atoms. The gap is 4.19 eV and direct to within 0.005 eV. The valence top lies at k = (0.00, 0.00, 0.50) in the calculated cell's axes with most weight on N p, and the conduction bottom at Γ with most on Dy s. Dots are calculated levels and lines join them in order of energy; only 16 bands round the valence top were kept, and any others lie in the grey areas.

S2, an ordered state, has 44 atoms in the cell that was calculated.
Its relaxation, from the learned potential's structure, with the volume in Å³/atom, the pressure in GPa, the largest force in eV/Å and the energy in meV/atom above the last step's:
13.450 -1.85 0.209 +1.85
13.183 -0.21 0.225 +0.88
13.172 +0.33 0.070 +0.12
13.213 -0.06 0.026 0.00
Relaxed:
P1; a 5.560, b 7.791, c 13.910, α 75.2, β 89.1, γ 86.3
Dy 0.062 0.996 0.107
Dy 0.556 0.095 0.903
Dy 0.859 0.947 0.365
Dy 0.422 0.800 0.541
Dy 0.912 0.436 0.453
Dy 0.402 0.249 0.631
Dy 0.305 0.743 0.818
Dy 0.793 0.582 0.183
Dy 0.848 0.515 0.740
Dy 0.329 0.286 0.276
Al 0.848 0.723 0.946
Al 0.343 0.670 0.057
Al 0.063 0.325 0.944
Al 0.562 0.266 0.072
N 0.998 0.563 0.884
N 0.485 0.455 0.125
N 0.314 0.186 0.013
N 0.812 0.192 0.002
N 0.017 0.736 0.058
N 0.519 0.784 0.946
F 0.482 0.035 0.395
F 0.139 0.736 0.443
F 0.724 0.225 0.547
F 0.296 0.366 0.472
F 0.603 0.767 0.697
F 0.152 0.693 0.671
F 0.790 0.882 0.526
F 0.044 0.411 0.615
F 0.121 0.283 0.819
F 0.626 0.122 0.206
F 0.008 0.188 0.391
F 0.640 0.413 0.332
F 0.850 0.818 0.243
F 0.362 0.033 0.764
F 0.271 0.031 0.581
F 0.096 0.519 0.304
F 0.563 0.520 0.604
F 0.667 0.686 0.421
F 0.171 0.026 0.260
F 0.684 0.250 0.748
F 0.437 0.792 0.146
F 0.941 0.920 0.856
F 0.507 0.483 0.828
F 0.002 0.334 0.182
Dy has 5 to 8 N/F at 2.14–2.60 Å (uncounted ones from 2.62); Al has 4 N/F at 1.81–1.93 Å.
By those neighbours, the Dy polyhedra share corners, edges and faces with one another and form a three-dimensional network; the Al polyhedra share corners with one another and form chains. All the bonds between cations and anions together form a three-dimensional network.

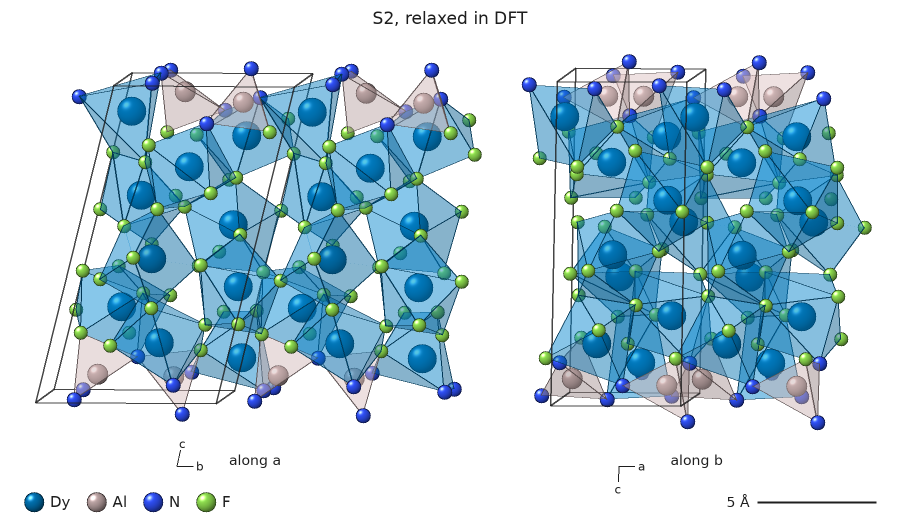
S2, relaxed in DFT, seen along a (left) and along b (right), with its conventional cell outlined. Polyhedra are drawn round Dy and Al.

Volume 13.21 Å³/atom. Energy +7.5 meV/atom above DFT's lowest, where the learned potential had +9.3 above its own lowest of these.
On the final k-mesh, 4×3×2, the largest force is 0.025 eV/Å.
The gap is 3.89 eV, and direct to within 0.005 eV.
The valence top lies at k = (0.000, 0.333, 0.500) in the calculated cell's axes, and is 72% N p, 19% Dy d, 5% Dy p and 3% Al p. Its inverse masses along x, y and z are 2.24, 0.01 and 0.01 per electron mass.
The conduction bottom lies at k = (0.000, 0.000, 0.000) in the calculated cell's axes, and is 32% Dy d, 32% Dy s, 12% N s, 11% F s and 4% N p. Its inverse masses along x, y and z are 1.63, 1.95 and 1.24 per electron mass.
The relaxation and the bands in r²SCAN+rVV10 took 2327 s on 16 CPU cores (AMD EPYC).
The density of states per eV and atom, smeared by 0.1 eV, against the energy in eV from the valence top. An orbital's share counts only what lies in the atoms' spheres. Energies with no states are left out. Columns: total, N p, F p, Dy p, Dy d.
-7.4: 0.13 0.00 0.09 0.00 0.01
-7.2: 0.59 0.00 0.40 0.01 0.06
-7.0: 0.79 0.00 0.53 0.02 0.08
-6.8: 0.70 0.00 0.48 0.02 0.07
-6.6: 0.86 0.00 0.59 0.03 0.08
-6.4: 0.92 0.01 0.64 0.03 0.08
-6.2: 1.03 0.01 0.73 0.05 0.08
-6.0: 1.13 0.01 0.82 0.05 0.08
-5.8: 1.11 0.01 0.82 0.06 0.06
-5.6: 1.18 0.01 0.88 0.06 0.06
-5.4: 1.22 0.01 0.93 0.06 0.05
-5.2: 1.15 0.01 0.89 0.05 0.04
-5.0: 1.02 0.01 0.80 0.04 0.03
-4.8: 1.14 0.01 0.90 0.03 0.03
-4.6: 1.14 0.01 0.91 0.03 0.03
-4.4: 1.06 0.01 0.86 0.03 0.02
-4.2: 0.78 0.01 0.63 0.02 0.02
-4.0: 0.30 0.01 0.23 0.01 0.01
-3.8: 0.25 0.03 0.16 0.00 0.01
-3.6: 0.07 0.02 0.02 0.00 0.00
-3.4: 0.14 0.04 0.03 0.00 0.01
-3.2: 0.19 0.06 0.03 0.01 0.01
-3.0: 0.18 0.06 0.02 0.01 0.01
-2.8: 0.15 0.05 0.02 0.01 0.01
-2.6: 0.05 0.02 0.01 0.00 0.00
-2.4: 0.19 0.07 0.02 0.01 0.01
-2.2: 0.27 0.11 0.03 0.01 0.02
-2.0: 0.24 0.10 0.02 0.01 0.02
-1.8: 0.26 0.11 0.02 0.01 0.02
-1.6: 0.27 0.12 0.01 0.01 0.03
-1.4: 0.27 0.13 0.01 0.02 0.03
-1.2: 0.28 0.14 0.01 0.02 0.03
-1.0: 0.34 0.17 0.01 0.02 0.04
-0.8: 0.41 0.21 0.01 0.03 0.05
-0.6: 0.32 0.17 0.01 0.03 0.04
-0.4: 0.23 0.12 0.00 0.02 0.03
-0.2: 0.02 0.01 0.00 0.00 0.00
0.0: 0.05 0.03 0.00 0.00 0.01
0.2: 0.01 0.00 0.00 0.00 0.00
3.8: 0.01 0.00 0.00 0.00 0.00
4.0: 0.02 0.00 0.00 0.00 0.01
4.2: 0.15 0.00 0.01 0.00 0.08
4.4: 0.31 0.01 0.02 0.01 0.18
4.6: 0.35 0.01 0.02 0.01 0.22
4.8: 0.41 0.01 0.03 0.01 0.26
5.0: 0.45 0.01 0.03 0.01 0.27
5.2: 0.54 0.01 0.03 0.01 0.33
5.4: 0.66 0.02 0.04 0.02 0.42
5.6: 0.62 0.01 0.04 0.02 0.40
5.8: 0.57 0.01 0.03 0.02 0.36
6.0: 0.61 0.01 0.04 0.02 0.39
6.2: 0.71 0.01 0.04 0.02 0.47
6.4: 0.70 0.01 0.04 0.02 0.46
6.6: 0.63 0.01 0.04 0.02 0.41
6.8: 0.56 0.01 0.03 0.02 0.35
7.0: 0.53 0.01 0.04 0.02 0.33
7.2: 0.51 0.01 0.04 0.02 0.32
7.4: 0.56 0.01 0.04 0.03 0.35
7.6: 0.56 0.01 0.05 0.03 0.35
7.8: 0.51 0.01 0.04 0.03 0.31
8.0: 0.45 0.01 0.04 0.03 0.27

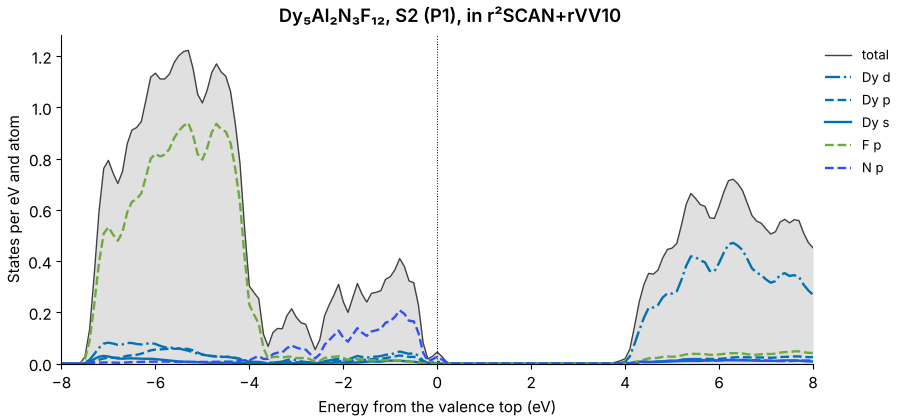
Density of states of S2, smeared by 0.1 eV. The gap on the k-mesh is 3.89 eV. The valence top has most weight on N p, and the conduction bottom on Dy d. No bands along a path were calculated for this cell of 44 atoms.

S21, an ordered state, has 44 atoms in the cell that was calculated.
Its relaxation, from the learned potential's structure, with the volume in Å³/atom, the pressure in GPa, the largest force in eV/Å and the energy in meV/atom above the last step's:
14.131 -1.84 0.320 +2.15
13.864 -0.07 0.215 +0.36
13.819 +0.51 0.120 +0.24
13.876 +0.07 0.030 0.00
Relaxed:
P1; a 5.314, b 7.829, c 14.836, α 81.8, β 88.2, γ 88.5
Dy 0.155 0.962 0.088
Dy 0.671 0.011 0.898
Dy 0.819 0.874 0.390
Dy 0.370 0.095 0.584
Dy 0.749 0.414 0.413
Dy 0.288 0.660 0.563
Dy 0.294 0.672 0.812
Dy 0.775 0.574 0.167
Dy 0.839 0.338 0.690
Dy 0.255 0.206 0.285
Al 0.306 0.601 0.007
Al 0.808 0.609 0.973
Al 0.090 0.265 0.940
Al 0.583 0.237 0.045
N 0.092 0.501 0.924
N 0.580 0.467 0.056
N 0.370 0.140 0.973
N 0.866 0.128 0.011
N 0.532 0.740 0.922
N 0.022 0.706 0.057
F 0.726 0.256 0.552
F 0.597 0.893 0.517
F 0.030 0.334 0.176
F 0.404 0.229 0.436
F 0.649 0.549 0.602
F 0.970 0.625 0.467
F 0.592 0.372 0.281
F 0.971 0.228 0.828
F 0.562 0.462 0.776
F 0.456 0.138 0.157
F 0.468 0.969 0.338
F 0.036 0.094 0.667
F 0.777 0.673 0.305
F 0.545 0.136 0.720
F 0.117 0.917 0.507
F 0.098 0.440 0.333
F 0.373 0.829 0.668
F 0.476 0.620 0.435
F 0.912 0.150 0.385
F 0.203 0.372 0.580
F 0.491 0.784 0.147
F 0.014 0.871 0.835
F 0.076 0.570 0.695
F 0.029 0.976 0.252
Dy has 5 to 8 N/F at 2.12–2.51 Å; Al has 4 N/F at 1.80–1.96 Å.
By those neighbours, the Dy polyhedra share corners, edges and faces with one another and form a three-dimensional network; the Al polyhedra share corners and edges with one another and form chains. All the bonds between cations and anions together form a three-dimensional network.

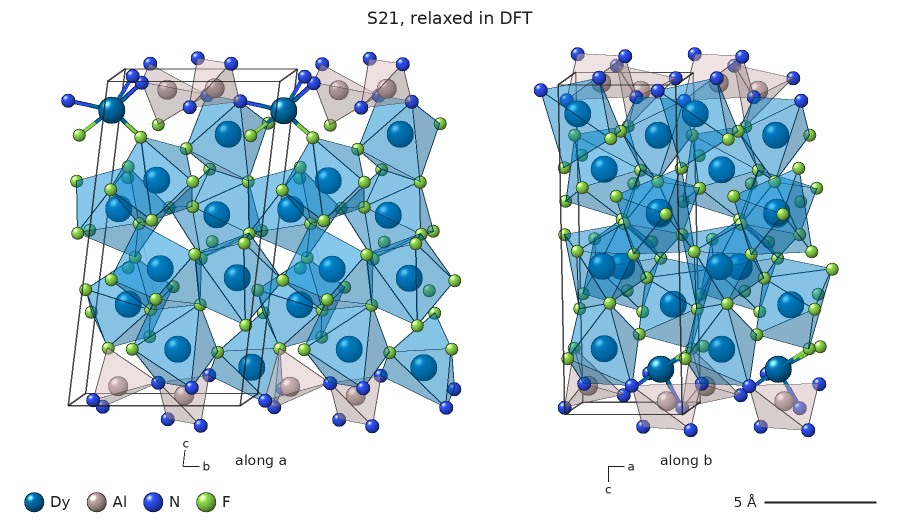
S21, relaxed in DFT, seen along a (left) and along b (right), with its conventional cell outlined. Polyhedra are drawn round Dy and Al where four to nine neighbours enclose it.

Volume 13.88 Å³/atom. Energy +21.4 meV/atom above DFT's lowest, where the learned potential had +14.9 above its own lowest of these.
On the final k-mesh, 5×3×2, the largest force is 0.030 eV/Å.
The gap is 3.02 eV, and the smallest direct one 3.03 eV.
The valence top lies at k = (0.000, 0.333, 0.500) in the calculated cell's axes, and is 74% N p, 15% Dy d, 4% Dy p and 4% Al p. Its inverse masses along x, y and z are 1.86, 0.03 and 0.00 per electron mass.
The conduction bottom lies at k = (0.000, 0.000, 0.000) in the calculated cell's axes, and is 36% Dy s, 30% Dy d, 14% F s, 11% N s and 3% Dy p. Its inverse masses along x, y and z are 1.72, 1.74 and 1.73 per electron mass.
The relaxation and the bands in r²SCAN+rVV10 took 5704 s on 16 CPU cores (Intel(R) Xeon(R) Processor @ 2.80GHz).
The density of states per eV and atom, smeared by 0.1 eV, against the energy in eV from the valence top. An orbital's share counts only what lies in the atoms' spheres. Energies with no states are left out. Columns: total, N p, F p, Dy d.
-8.0: 0.62 0.00 0.43 0.07
-7.8: 0.69 0.00 0.48 0.08
-7.6: 0.69 0.00 0.48 0.07
-7.4: 0.65 0.00 0.46 0.06
-7.2: 0.65 0.00 0.47 0.06
-7.0: 0.82 0.00 0.60 0.07
-6.8: 1.00 0.00 0.74 0.07
-6.6: 1.04 0.00 0.78 0.06
-6.4: 0.99 0.00 0.76 0.05
-6.2: 1.04 0.00 0.80 0.06
-6.0: 1.06 0.00 0.83 0.05
-5.8: 1.07 0.00 0.84 0.04
-5.6: 1.02 0.00 0.81 0.03
-5.4: 0.97 0.01 0.78 0.03
-5.2: 0.91 0.02 0.69 0.03
-5.0: 0.95 0.03 0.70 0.03
-4.8: 0.81 0.03 0.60 0.02
-4.6: 0.70 0.02 0.51 0.02
-4.4: 0.26 0.02 0.17 0.01
-4.2: 0.36 0.08 0.12 0.01
-4.0: 0.15 0.04 0.05 0.01
-3.8: 0.09 0.03 0.02 0.00
-3.6: 0.18 0.06 0.03 0.01
-3.4: 0.18 0.06 0.02 0.01
-3.2: 0.09 0.03 0.01 0.00
-3.0: 0.03 0.01 0.00 0.00
-2.8: 0.13 0.05 0.01 0.01
-2.6: 0.18 0.08 0.01 0.01
-2.4: 0.23 0.10 0.01 0.01
-2.2: 0.15 0.06 0.01 0.01
-2.0: 0.29 0.13 0.01 0.03
-1.8: 0.33 0.16 0.01 0.04
-1.6: 0.27 0.13 0.01 0.03
-1.4: 0.30 0.15 0.01 0.03
-1.2: 0.34 0.17 0.01 0.04
-1.0: 0.28 0.14 0.00 0.03
-0.8: 0.27 0.14 0.00 0.02
-0.6: 0.05 0.03 0.00 0.00
-0.4: 0.06 0.04 0.00 0.01
-0.2: 0.03 0.02 0.00 0.00
0.0: 0.04 0.02 0.00 0.00
3.0: 0.01 0.00 0.00 0.00
3.2: 0.01 0.00 0.00 0.00
3.4: 0.05 0.00 0.00 0.01
3.6: 0.19 0.00 0.01 0.10
3.8: 0.30 0.00 0.02 0.18
4.0: 0.37 0.01 0.03 0.23
4.2: 0.54 0.01 0.04 0.34
4.4: 0.56 0.01 0.03 0.35
4.6: 0.53 0.01 0.03 0.33
4.8: 0.56 0.01 0.03 0.35
5.0: 0.70 0.01 0.04 0.44
5.2: 0.69 0.01 0.04 0.44
5.4: 0.67 0.02 0.04 0.42
5.6: 0.59 0.02 0.03 0.37
5.8: 0.61 0.02 0.04 0.38
6.0: 0.69 0.02 0.04 0.43
6.2: 0.61 0.01 0.04 0.37
6.4: 0.55 0.01 0.04 0.34
6.6: 0.63 0.01 0.05 0.39
6.8: 0.65 0.01 0.06 0.40
7.0: 0.50 0.01 0.04 0.30
7.2: 0.41 0.01 0.04 0.22

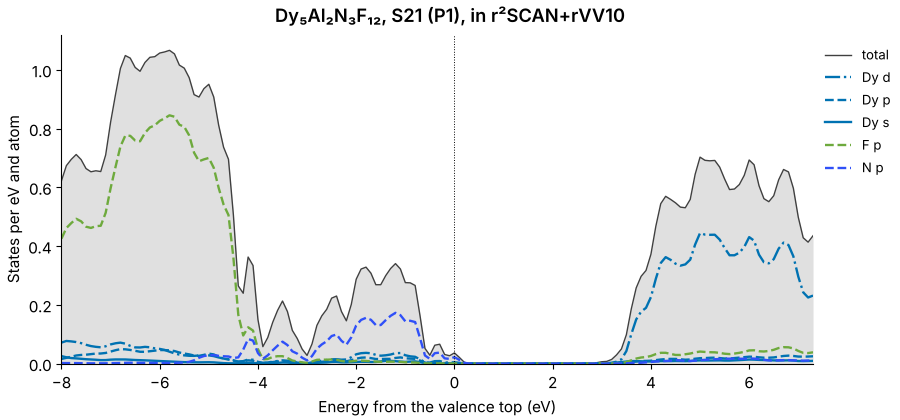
Density of states of S21, smeared by 0.1 eV. The gap on the k-mesh is 3.02 eV. The valence top has most weight on N p, and the conduction bottom on Dy s. No bands along a path were calculated for this cell of 44 atoms.

S3, an ordered state, has 44 atoms in the cell that was calculated.
Its relaxation, from the learned potential's structure, with the volume in Å³/atom, the pressure in GPa, the largest force in eV/Å and the energy in meV/atom above the last step's:
13.903 -1.84 0.255 +1.86
13.655 +0.06 0.051 +0.02
13.663 +0.05 0.014 0.00
Relaxed:
P1; a 5.359, b 7.768, c 14.731, α 101.4, β 90.1, γ 90.2
Dy 0.868 0.971 0.900
Dy 0.389 0.053 0.098
Dy 0.187 0.885 0.602
Dy 0.641 0.099 0.416
Dy 0.142 0.431 0.582
Dy 0.698 0.655 0.431
Dy 0.629 0.633 0.192
Dy 0.222 0.580 0.826
Dy 0.202 0.346 0.304
Dy 0.746 0.226 0.718
Al 0.691 0.625 0.994
Al 0.187 0.626 0.024
Al 0.930 0.282 0.056
Al 0.422 0.248 0.945
N 0.913 0.525 0.079
N 0.424 0.481 0.941
N 0.658 0.154 0.013
N 0.159 0.141 0.987
N 0.458 0.759 0.085
N 0.970 0.715 0.941
F 0.289 0.212 0.480
F 0.425 0.886 0.467
F 0.992 0.318 0.834
F 0.765 0.284 0.548
F 0.563 0.374 0.389
F 0.895 0.672 0.573
F 0.417 0.390 0.700
F 0.016 0.216 0.167
F 0.443 0.372 0.180
F 0.527 0.141 0.830
F 0.549 0.001 0.638
F 0.955 0.149 0.337
F 0.255 0.699 0.693
F 0.428 0.097 0.270
F 0.912 0.916 0.484
F 0.912 0.485 0.710
F 0.379 0.617 0.322
F 0.405 0.619 0.533
F 0.093 0.166 0.635
F 0.035 0.473 0.439
F 0.495 0.798 0.863
F 0.723 0.837 0.320
F 0.883 0.525 0.291
F 0.953 0.974 0.744
Dy has 4 to 9 N/F at 2.13–2.48 Å (uncounted ones from 2.49); Al has 4 N/F at 1.80–1.99 Å.
By those neighbours, the Dy polyhedra share corners, edges and faces with one another and form a three-dimensional network; the Al polyhedra share corners and edges with one another and form chains. All the bonds between cations and anions together form a three-dimensional network.

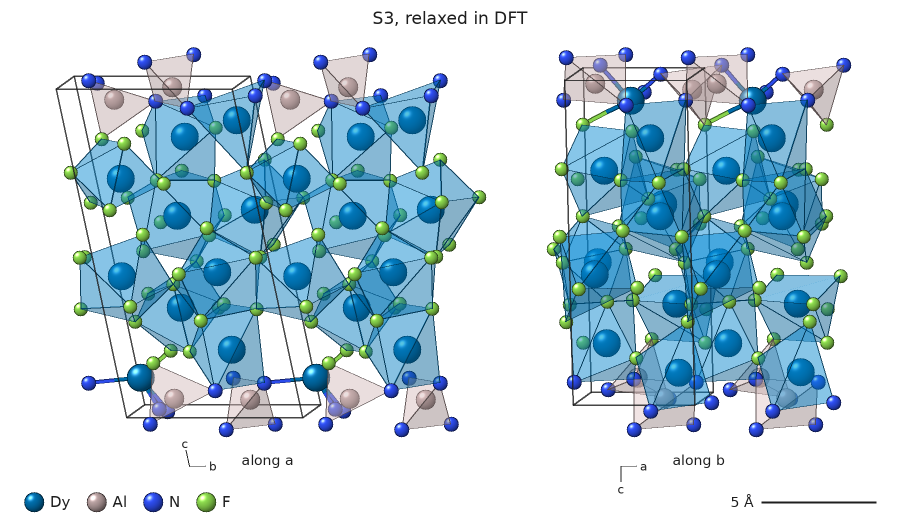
S3, relaxed in DFT, seen along a (left) and along b (right), with its conventional cell outlined. Polyhedra are drawn round Dy and Al where four to nine neighbours enclose it.

Volume 13.66 Å³/atom. Energy +13.1 meV/atom above DFT's lowest, where the learned potential had +9.9 above its own lowest of these.
On the final k-mesh, 5×3×2, the largest force is 0.018 eV/Å.
The gap is 2.89 eV, and the smallest direct one 2.90 eV.
The valence top lies at k = (0.000, 0.333, 0.000) in the calculated cell's axes, and is 74% N p, 18% Dy d and 4% Al p. Its inverse masses along x, y and z are 2.33, 0.03 and 0.00 per electron mass.
The conduction bottom lies at k = (0.000, 0.000, 0.000) in the calculated cell's axes, and is 27% Dy d, 25% Dy s, 17% N s, 8% N p and 7% F s. Its inverse masses along x, y and z are 1.71, 1.54 and 0.61 per electron mass.
The relaxation and the bands in r²SCAN+rVV10 took 2199 s on 16 CPU cores (Intel(R) Xeon(R) Processor).
The density of states per eV and atom, smeared by 0.1 eV, against the energy in eV from the valence top. An orbital's share counts only what lies in the atoms' spheres. Energies with no states are left out. Columns: total, N p, F p, Dy d.
-8.0: 0.22 0.00 0.15 0.03
-7.8: 0.53 0.00 0.35 0.06
-7.6: 0.62 0.00 0.42 0.07
-7.4: 0.66 0.00 0.45 0.07
-7.2: 0.74 0.00 0.51 0.08
-7.0: 0.77 0.00 0.54 0.07
-6.8: 0.83 0.00 0.59 0.07
-6.6: 0.92 0.00 0.66 0.07
-6.4: 1.01 0.00 0.75 0.06
-6.2: 0.95 0.00 0.71 0.06
-6.0: 0.94 0.00 0.72 0.06
-5.8: 1.02 0.00 0.79 0.05
-5.6: 1.12 0.00 0.88 0.05
-5.4: 1.14 0.01 0.91 0.04
-5.2: 1.10 0.01 0.88 0.03
-5.0: 1.12 0.02 0.88 0.03
-4.8: 1.11 0.03 0.84 0.03
-4.6: 1.07 0.04 0.79 0.02
-4.4: 0.56 0.05 0.36 0.01
-4.2: 0.26 0.04 0.13 0.01
-4.0: 0.22 0.05 0.08 0.01
-3.8: 0.05 0.01 0.01 0.00
-3.6: 0.17 0.06 0.03 0.01
-3.4: 0.20 0.07 0.03 0.01
-3.2: 0.12 0.04 0.01 0.01
-3.0: 0.05 0.02 0.00 0.00
-2.8: 0.14 0.06 0.01 0.01
-2.6: 0.16 0.07 0.01 0.01
-2.4: 0.20 0.09 0.01 0.01
-2.2: 0.16 0.07 0.01 0.01
-2.0: 0.26 0.12 0.01 0.03
-1.8: 0.28 0.13 0.01 0.03
-1.6: 0.30 0.15 0.01 0.03
-1.4: 0.32 0.16 0.01 0.03
-1.2: 0.30 0.15 0.01 0.03
-1.0: 0.36 0.19 0.01 0.04
-0.8: 0.25 0.13 0.00 0.02
-0.6: 0.06 0.03 0.00 0.01
-0.4: 0.07 0.04 0.00 0.01
-0.2: 0.01 0.01 0.00 0.00
0.0: 0.04 0.02 0.00 0.01
2.8: 0.01 0.00 0.00 0.00
3.0: 0.01 0.00 0.00 0.00
3.2: 0.05 0.00 0.00 0.01
3.4: 0.05 0.00 0.00 0.01
3.6: 0.06 0.00 0.00 0.02
3.8: 0.06 0.00 0.00 0.02
4.0: 0.15 0.01 0.01 0.08
4.2: 0.40 0.01 0.02 0.24
4.4: 0.38 0.01 0.02 0.23
4.6: 0.53 0.01 0.03 0.33
4.8: 0.60 0.01 0.03 0.39
5.0: 0.56 0.01 0.03 0.37
5.2: 0.57 0.01 0.03 0.38
5.4: 0.63 0.01 0.03 0.41
5.6: 0.71 0.02 0.04 0.45
5.8: 0.69 0.02 0.04 0.44
6.0: 0.70 0.01 0.04 0.44
6.2: 0.64 0.01 0.04 0.41
6.4: 0.60 0.01 0.04 0.37
6.6: 0.65 0.01 0.05 0.41
6.8: 0.56 0.01 0.04 0.35
7.0: 0.54 0.01 0.05 0.34
7.2: 0.50 0.01 0.04 0.31
7.4: 0.57 0.01 0.05 0.34

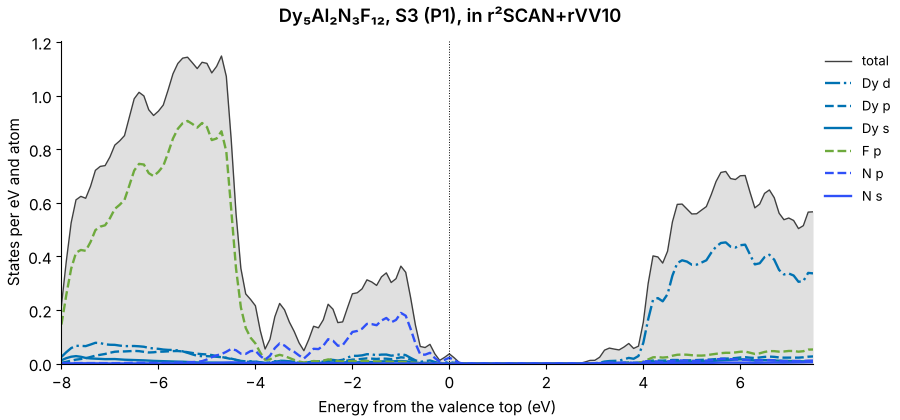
Density of states of S3, smeared by 0.1 eV. The gap on the k-mesh is 2.89 eV. The valence top has most weight on N p, and the conduction bottom on Dy d. No bands along a path were calculated for this cell of 44 atoms.

S303, an ordered state, has 22 atoms in the cell that was calculated.
Relaxed:
P1; a 5.484, b 6.586, c 8.434, α 81.3, β 85.7, γ 67.1
Dy 0.623 0.323 0.190
Dy 0.934 0.793 0.056
Dy 0.102 0.443 0.516
Dy 0.695 0.074 0.635
Dy 0.398 0.930 0.337
Al 0.265 0.203 0.936
Al 0.410 0.584 0.748
N 0.469 0.206 0.412
N 0.335 0.330 0.743
N 0.529 0.054 0.083
F 0.487 0.831 0.742
F 0.793 0.787 0.486
F 0.319 0.682 0.537
F 0.027 0.764 0.789
F 0.754 0.425 0.687
F 0.005 0.030 0.213
F 0.017 0.141 0.488
F 0.227 0.619 0.250
F 0.429 0.566 0.966
F 0.736 0.606 0.261
F 0.006 0.422 0.031
F 0.048 0.070 0.915
Dy has 6 or 7 N/F at 2.16–2.41 Å; Al has 4 or 6 N/F at 1.76–2.01 Å.
By those neighbours, the Dy polyhedra share corners and edges with one another and form a three-dimensional network; the Al polyhedra share corners with one another and form isolated groups. All the bonds between cations and anions together form a three-dimensional network.
Volume 12.61 Å³/atom. Energy +30.0 meV/atom above DFT's lowest, where the learned potential had +29.9 above its own lowest of these.
On the final k-mesh, 5×4×3, the largest force is 0.036 eV/Å.
The gap is 4.25 eV, and the smallest direct one 4.32 eV.
The valence top lies at Y, and is 56% N p, 19% Dy d, 11% Dy p, 10% F p and 4% Dy s. Its inverse masses along x, y and z are 0.29, 0.33 and 0.10 per electron mass.
The conduction bottom lies at Γ, and is 35% Dy d, 33% Dy s, 12% F s, 6% N s and 4% Dy p. Its inverse masses along x, y and z are 1.42, 1.54 and 1.57 per electron mass.
The relaxation and the bands in r²SCAN+rVV10 took 2508 s on 16 CPU cores (AMD EPYC).

S4, an ordered state, has 44 atoms in the cell that was calculated.
Its relaxation, from the learned potential's structure, with the volume in Å³/atom, the pressure in GPa, the largest force in eV/Å and the energy in meV/atom above the last step's:
13.369 -1.88 0.312 +2.04
13.108 +0.02 0.030 0.00
Relaxed:
P1; a 5.442, b 7.764, c 13.866, α 81.4, β 88.9, γ 84.6
Dy 0.024 0.007 0.127
Dy 0.525 0.074 0.912
Dy 0.909 0.958 0.408
Dy 0.416 0.721 0.580
Dy 0.906 0.453 0.459
Dy 0.444 0.150 0.603
Dy 0.300 0.683 0.831
Dy 0.795 0.598 0.197
Dy 0.864 0.414 0.758
Dy 0.346 0.297 0.277
Al 0.842 0.701 0.959
Al 0.340 0.677 0.066
Al 0.046 0.295 0.962
Al 0.546 0.269 0.077
N 0.995 0.520 0.898
N 0.489 0.470 0.131
N 0.291 0.168 0.034
N 0.789 0.174 0.004
N 0.002 0.738 0.071
N 0.504 0.769 0.951
F 0.557 0.102 0.388
F 0.096 0.695 0.484
F 0.790 0.207 0.530
F 0.308 0.374 0.493
F 0.631 0.668 0.725
F 0.148 0.599 0.688
F 0.693 0.908 0.566
F 0.112 0.282 0.657
F 0.127 0.201 0.847
F 0.631 0.132 0.194
F 0.028 0.228 0.382
F 0.633 0.449 0.339
F 0.636 0.168 0.743
F 0.311 0.912 0.699
F 0.223 0.982 0.517
F 0.107 0.536 0.316
F 0.642 0.705 0.445
F 0.843 0.833 0.276
F 0.183 0.025 0.278
F 0.671 0.472 0.601
F 0.440 0.807 0.154
F 0.955 0.870 0.867
F 0.504 0.408 0.842
F 0.003 0.338 0.188
Dy has 5 to 8 N/F at 2.13–2.53 Å (uncounted ones from 2.62); Al has 4 N/F at 1.80–1.89 Å.
By those neighbours, the Dy polyhedra share corners, edges and faces with one another and form a three-dimensional network; the Al polyhedra share corners with one another and form chains. All the bonds between cations and anions together form a three-dimensional network.

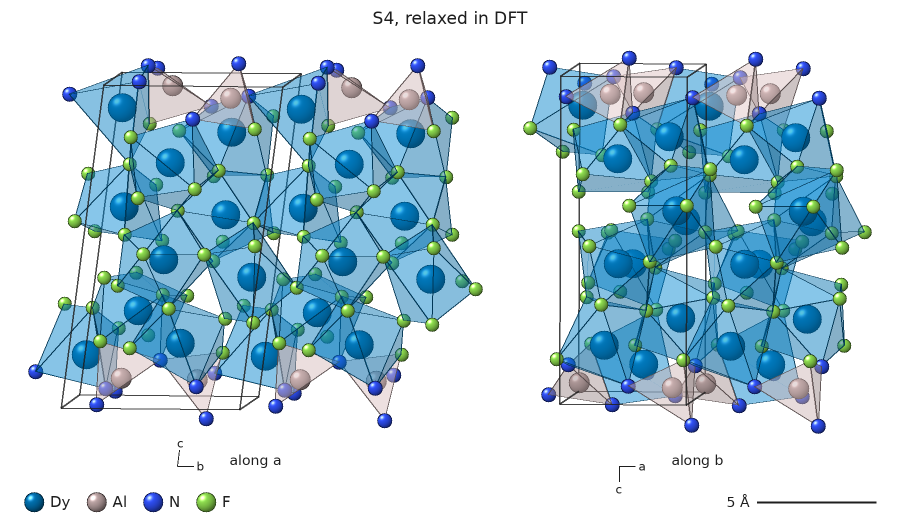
S4, relaxed in DFT, seen along a (left) and along b (right), with its conventional cell outlined. Polyhedra are drawn round Dy and Al.

Volume 13.11 Å³/atom. Energy +9.0 meV/atom above DFT's lowest, where the learned potential had +10.2 above its own lowest of these.
On the final k-mesh, 4×3×2, the largest force is 0.030 eV/Å.
The gap is 3.96 eV, and direct.
The valence top lies at k = (0.000, 0.000, 0.000) in the calculated cell's axes, and is 75% N p, 16% Dy d, 5% Al p and 3% Dy p. Its inverse masses along x, y and z are 2.29, 0.02 and 0.00 per electron mass.
The conduction bottom lies at k = (0.000, 0.000, 0.000) in the calculated cell's axes, and is 38% Dy s, 22% Dy d, 14% F s, 12% N s and 4% Dy p. Its inverse masses along x, y and z are 1.72, 1.90 and 1.45 per electron mass.
The relaxation and the bands in r²SCAN+rVV10 took 1493 s on 16 CPU cores (AMD EPYC).
The density of states per eV and atom, smeared by 0.1 eV, against the energy in eV from the valence top. An orbital's share counts only what lies in the atoms' spheres. Energies with no states are left out. Columns: total, N p, F p, Dy p, Dy d.
-7.8: 0.02 0.00 0.01 0.00 0.00
-7.6: 0.26 0.00 0.17 0.01 0.03
-7.4: 0.50 0.00 0.34 0.01 0.06
-7.2: 0.59 0.00 0.40 0.02 0.07
-7.0: 0.62 0.01 0.42 0.02 0.06
-6.8: 0.75 0.01 0.52 0.03 0.07
-6.6: 0.90 0.01 0.62 0.04 0.07
-6.4: 1.01 0.01 0.71 0.04 0.07
-6.2: 1.06 0.01 0.76 0.05 0.07
-6.0: 0.99 0.01 0.72 0.05 0.06
-5.8: 1.15 0.01 0.85 0.05 0.07
-5.6: 1.19 0.01 0.90 0.06 0.06
-5.4: 1.16 0.01 0.89 0.05 0.05
-5.2: 1.05 0.01 0.82 0.04 0.04
-5.0: 1.05 0.01 0.82 0.03 0.03
-4.8: 1.02 0.01 0.81 0.03 0.03
-4.6: 1.04 0.01 0.84 0.02 0.02
-4.4: 1.00 0.01 0.82 0.02 0.02
-4.2: 0.76 0.01 0.63 0.01 0.01
-4.0: 0.26 0.01 0.21 0.00 0.01
-3.8: 0.06 0.01 0.02 0.00 0.00
-3.6: 0.14 0.04 0.03 0.00 0.01
-3.4: 0.23 0.07 0.04 0.01 0.01
-3.2: 0.17 0.05 0.02 0.01 0.01
-3.0: 0.09 0.03 0.01 0.00 0.01
-2.8: 0.19 0.07 0.03 0.01 0.01
-2.6: 0.05 0.02 0.01 0.00 0.00
-2.4: 0.19 0.08 0.02 0.01 0.01
-2.2: 0.29 0.12 0.03 0.01 0.02
-2.0: 0.23 0.10 0.02 0.01 0.02
-1.8: 0.28 0.12 0.02 0.01 0.03
-1.6: 0.28 0.13 0.02 0.02 0.03
-1.4: 0.27 0.13 0.01 0.02 0.03
-1.2: 0.33 0.16 0.01 0.02 0.03
-1.0: 0.36 0.18 0.01 0.03 0.04
-0.8: 0.34 0.17 0.01 0.02 0.04
-0.6: 0.28 0.15 0.01 0.02 0.03
-0.4: 0.19 0.10 0.00 0.01 0.02
-0.2: 0.02 0.01 0.00 0.00 0.00
0.0: 0.05 0.03 0.00 0.00 0.01
0.2: 0.01 0.00 0.00 0.00 0.00
4.0: 0.04 0.00 0.00 0.00 0.02
4.2: 0.21 0.01 0.01 0.01 0.12
4.4: 0.29 0.01 0.01 0.01 0.17
4.6: 0.39 0.01 0.02 0.01 0.24
4.8: 0.55 0.01 0.03 0.02 0.35
5.0: 0.54 0.01 0.03 0.01 0.35
5.2: 0.54 0.01 0.04 0.01 0.35
5.4: 0.68 0.02 0.04 0.02 0.44
5.6: 0.64 0.02 0.03 0.02 0.40
5.8: 0.55 0.01 0.03 0.02 0.35
6.0: 0.61 0.01 0.03 0.02 0.39
6.2: 0.59 0.01 0.03 0.02 0.38
6.4: 0.62 0.01 0.03 0.02 0.41
6.6: 0.67 0.01 0.04 0.03 0.44
6.8: 0.57 0.01 0.04 0.02 0.37
7.0: 0.56 0.01 0.04 0.02 0.37
7.2: 0.58 0.01 0.05 0.02 0.37
7.4: 0.53 0.01 0.05 0.02 0.33
7.6: 0.55 0.01 0.05 0.03 0.34
7.8: 0.53 0.01 0.05 0.03 0.31

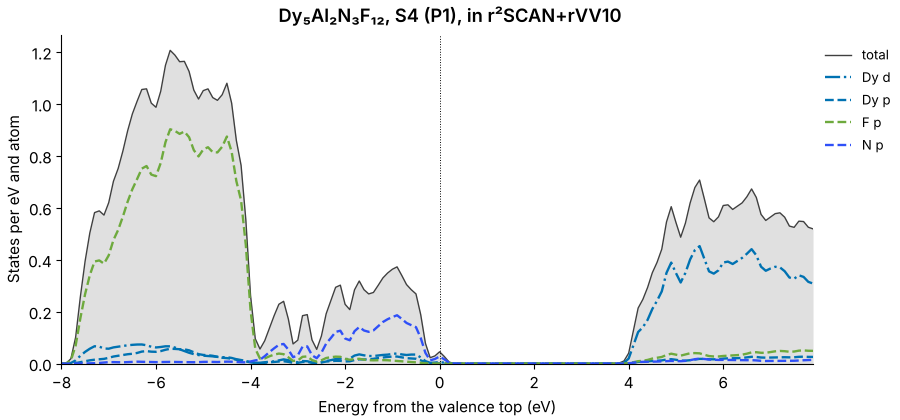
Density of states of S4, smeared by 0.1 eV. The gap on the k-mesh is 3.96 eV. The valence top has most weight on N p, and the conduction bottom on Dy s. No bands along a path were calculated for this cell of 44 atoms.

S5, an ordered state, has 44 atoms in the cell that was calculated.
Its relaxation, from the learned potential's structure, with the volume in Å³/atom, the pressure in GPa, the largest force in eV/Å and the energy in meV/atom above the last step's:
13.601 -1.87 0.246 +2.01
13.332 +0.11 0.091 +0.06
13.345 +0.04 0.078 +0.10
13.346 +0.04 0.019 0.00
Relaxed:
P1; a 5.493, b 7.470, c 14.484, α 98.2, β 91.1, γ 93.0
Dy 0.991 0.979 0.119
Dy 0.477 0.928 0.917
Dy 0.137 0.061 0.429
Dy 0.615 0.361 0.585
Dy 0.058 0.553 0.451
Dy 0.605 0.882 0.617
Dy 0.607 0.336 0.834
Dy 0.117 0.421 0.191
Dy 0.125 0.588 0.744
Dy 0.625 0.701 0.280
Al 0.056 0.284 0.957
Al 0.563 0.315 0.069
Al 0.991 0.697 0.955
Al 0.499 0.731 0.077
N 0.966 0.468 0.892
N 0.480 0.535 0.140
N 0.741 0.813 0.009
N 0.239 0.818 0.028
N 0.895 0.264 0.072
N 0.388 0.236 0.956
F 0.402 0.103 0.554
F 0.062 0.135 0.278
F 0.940 0.800 0.378
F 0.700 0.623 0.506
F 0.323 0.334 0.713
F 0.741 0.508 0.723
F 0.870 0.009 0.532
F 0.945 0.793 0.669
F 0.067 0.817 0.855
F 0.603 0.901 0.183
F 0.843 0.278 0.447
F 0.315 0.548 0.332
F 0.454 0.914 0.758
F 0.721 0.169 0.690
F 0.845 0.471 0.311
F 0.276 0.794 0.505
F 0.013 0.446 0.591
F 0.332 0.345 0.461
F 0.441 0.929 0.357
F 0.410 0.615 0.633
F 0.372 0.189 0.145
F 0.843 0.116 0.882
F 0.447 0.616 0.847
F 0.988 0.709 0.199
Dy has 6 to 9 N/F at 2.15–2.58 Å (uncounted ones from 2.54); Al has 4 N/F at 1.78–1.92 Å.
By those neighbours, the Dy polyhedra share corners, edges and faces with one another and form a three-dimensional network; the Al polyhedra share corners with one another and form chains. All the bonds between cations and anions together form a three-dimensional network.

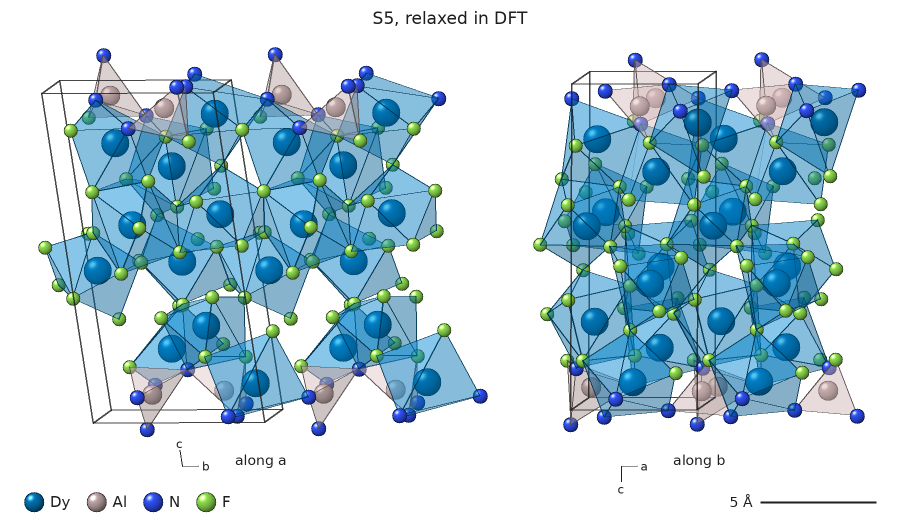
S5, relaxed in DFT, seen along a (left) and along b (right), with its conventional cell outlined. Polyhedra are drawn round Dy and Al.

Volume 13.35 Å³/atom. Energy +11.3 meV/atom above DFT's lowest, where the learned potential had +10.9 above its own lowest of these.
On the final k-mesh, 4×3×2, the largest force is 0.019 eV/Å.
The gap is 3.73 eV, and the smallest direct one 3.73 eV.
The valence top lies at k = (0.000, 0.333, 0.000) in the calculated cell's axes, and is 72% N p, 20% Dy d, 4% Dy p and 4% Al p. Its inverse masses along x, y and z are 2.18, 0.01 and 0.00 per electron mass.
The conduction bottom lies at k = (0.000, 0.000, 0.000) in the calculated cell's axes, and is 33% Dy s, 30% Dy d, 13% N s, 10% F s and 6% N p. Its inverse masses along x, y and z are 1.50, 1.90 and 0.98 per electron mass.
The relaxation and the bands in r²SCAN+rVV10 took 2592 s on 16 CPU cores (AMD EPYC).
The density of states per eV and atom, smeared by 0.1 eV, against the energy in eV from the valence top. An orbital's share counts only what lies in the atoms' spheres. Energies with no states are left out. Columns: total, N p, F p, Dy p, Dy d.
-7.8: 0.02 0.00 0.01 0.00 0.00
-7.6: 0.24 0.00 0.16 0.01 0.03
-7.4: 0.48 0.00 0.33 0.01 0.06
-7.2: 0.68 0.01 0.45 0.02 0.07
-7.0: 0.80 0.01 0.54 0.03 0.07
-6.8: 0.89 0.01 0.62 0.03 0.07
-6.6: 0.88 0.00 0.62 0.04 0.06
-6.4: 0.90 0.00 0.65 0.04 0.06
-6.2: 0.89 0.00 0.65 0.04 0.06
-6.0: 0.83 0.00 0.61 0.04 0.05
-5.8: 0.90 0.00 0.67 0.04 0.06
-5.6: 1.07 0.01 0.81 0.05 0.06
-5.4: 1.23 0.01 0.94 0.06 0.06
-5.2: 1.25 0.01 0.97 0.06 0.06
-5.0: 1.09 0.01 0.86 0.05 0.04
-4.8: 1.08 0.00 0.86 0.03 0.03
-4.6: 0.92 0.00 0.74 0.02 0.02
-4.4: 0.83 0.01 0.67 0.02 0.02
-4.2: 0.74 0.01 0.60 0.01 0.01
-4.0: 0.54 0.01 0.43 0.01 0.01
-3.8: 0.24 0.03 0.14 0.00 0.01
-3.6: 0.20 0.06 0.04 0.01 0.01
-3.4: 0.11 0.04 0.01 0.00 0.01
-3.2: 0.16 0.05 0.02 0.01 0.01
-3.0: 0.10 0.04 0.01 0.00 0.01
-2.8: 0.16 0.06 0.02 0.00 0.01
-2.6: 0.05 0.02 0.01 0.00 0.00
-2.4: 0.21 0.08 0.02 0.01 0.01
-2.2: 0.31 0.13 0.03 0.01 0.02
-2.0: 0.19 0.08 0.01 0.01 0.01
-1.8: 0.30 0.13 0.02 0.01 0.03
-1.6: 0.27 0.12 0.01 0.02 0.03
-1.4: 0.27 0.12 0.01 0.02 0.03
-1.2: 0.33 0.16 0.01 0.02 0.03
-1.0: 0.30 0.15 0.01 0.02 0.03
-0.8: 0.33 0.17 0.01 0.02 0.03
-0.6: 0.26 0.14 0.01 0.02 0.03
-0.4: 0.18 0.10 0.00 0.01 0.02
-0.2: 0.14 0.07 0.00 0.01 0.02
0.0: 0.06 0.03 0.00 0.00 0.01
0.2: 0.01 0.00 0.00 0.00 0.00
3.8: 0.01 0.00 0.00 0.00 0.00
4.0: 0.06 0.00 0.00 0.00 0.02
4.2: 0.20 0.01 0.01 0.00 0.10
4.4: 0.20 0.01 0.01 0.00 0.11
4.6: 0.28 0.00 0.02 0.01 0.18
4.8: 0.45 0.01 0.02 0.01 0.27
5.0: 0.53 0.01 0.03 0.02 0.32
5.2: 0.61 0.01 0.03 0.02 0.38
5.4: 0.67 0.01 0.04 0.02 0.42
5.6: 0.62 0.02 0.04 0.02 0.38
5.8: 0.67 0.02 0.04 0.02 0.41
6.0: 0.60 0.02 0.03 0.02 0.38
6.2: 0.60 0.01 0.04 0.02 0.38
6.4: 0.59 0.01 0.04 0.02 0.38
6.6: 0.63 0.01 0.04 0.02 0.42
6.8: 0.63 0.01 0.05 0.02 0.41
7.0: 0.63 0.01 0.05 0.02 0.41
7.2: 0.65 0.01 0.05 0.02 0.42
7.4: 0.57 0.01 0.05 0.02 0.36
7.6: 0.55 0.01 0.05 0.02 0.34
7.8: 0.48 0.01 0.04 0.02 0.28

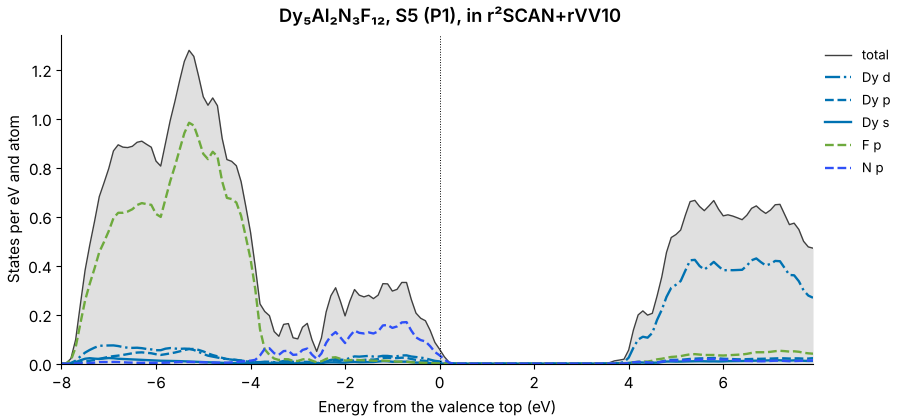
Density of states of S5, smeared by 0.1 eV. The gap on the k-mesh is 3.73 eV. The valence top has most weight on N p, and the conduction bottom on Dy s. No bands along a path were calculated for this cell of 44 atoms.

S526, an ordered state, has 44 atoms in the cell that was calculated.
Relaxed:
P21/m; a 6.068, b 10.669, c 8.761, α 90.0, β 110.2, γ 90.0
Dy 2e 0.330 0.750 0.097
Dy 4f 0.118 0.411 0.699
Dy 4f 0.690 0.594 0.891
Al 2e 0.197 0.250 0.360
Al 2e 0.753 0.250 0.445
N 2e 0.458 0.250 0.296
N 2e 0.913 0.750 0.475
N 2e 0.306 0.250 0.913
F 4f 0.789 0.072 0.449
F 4f 0.322 0.935 0.913
F 4f 0.942 0.088 0.901
F 4f 0.506 0.081 0.749
F 4f 0.853 0.923 0.687
F 2e 0.000 0.750 0.865
F 2e 0.761 0.250 0.655
Dy has 8 or 9 N/F at 2.24–2.58 Å; Al has 5 N/F at 1.79–1.92 Å.
By those neighbours, the Dy polyhedra share corners, edges and faces with one another and form a three-dimensional network; the Al polyhedra share corners with one another and form chains. All the bonds between cations and anions together form a three-dimensional network.
Volume 12.10 Å³/atom. Energy +31.5 meV/atom above DFT's lowest, where the learned potential had +35.2 above its own lowest of these.
On the final k-mesh, 4×3×2, the largest force is 0.014 eV/Å.
The gap is 4.22 eV, and direct.
The valence top lies at k = (0.000, 0.000, 0.000) in the calculated cell's axes, and is 56% N p, 22% Dy d, 12% Dy p, 6% F p and 5% Dy s. Its inverse masses along x, y and z are 0.10, 0.05 and 0.05 per electron mass.
The conduction bottom lies at k = (0.000, 0.000, 0.000) in the calculated cell's axes, and is 84% Dy d and 5% F p. Its inverse masses along x, y and z are 0.59, 0.55 and 0.90 per electron mass.
The relaxation and the bands in r²SCAN+rVV10 took 1576 s on 16 CPU cores (AMD EPYC).

S6, an ordered state, has 44 atoms in the cell that was calculated.
Its relaxation, from the learned potential's structure, with the volume in Å³/atom, the pressure in GPa, the largest force in eV/Å and the energy in meV/atom above the last step's:
13.610 -1.88 0.192 +2.32
13.378 -0.36 0.082 +0.12
13.315 +0.14 0.041 +0.04
13.322 +0.04 0.015 0.00
Relaxed:
P1; a 5.578, b 7.652, c 13.816, α 94.9, β 92.5, γ 93.0
Dy 0.008 0.022 0.879
Dy 0.529 0.056 0.096
Dy 0.995 0.963 0.597
Dy 0.519 0.707 0.455
Dy 0.080 0.397 0.541
Dy 0.042 0.997 0.314
Dy 0.725 0.642 0.162
Dy 0.187 0.599 0.802
Dy 0.200 0.420 0.248
Dy 0.621 0.313 0.727
Al 0.178 0.695 0.040
Al 0.659 0.677 0.928
Al 0.996 0.281 0.045
Al 0.481 0.263 0.929
N 0.046 0.506 0.102
N 0.513 0.468 0.867
N 0.746 0.163 0.976
N 0.249 0.167 0.000
N 0.993 0.735 0.928
N 0.508 0.751 0.043
F 0.249 0.195 0.647
F 0.645 0.828 0.596
F 0.142 0.126 0.475
F 0.783 0.515 0.476
F 0.506 0.615 0.293
F 0.007 0.669 0.294
F 0.359 0.902 0.377
F 0.946 0.273 0.337
F 0.932 0.186 0.161
F 0.390 0.131 0.816
F 0.779 0.210 0.577
F 0.386 0.505 0.651
F 0.336 0.147 0.248
F 0.699 0.919 0.232
F 0.835 0.888 0.435
F 0.903 0.515 0.674
F 0.178 0.722 0.536
F 0.123 0.845 0.730
F 0.806 0.063 0.733
F 0.308 0.453 0.421
F 0.525 0.804 0.841
F 0.098 0.858 0.140
F 0.533 0.382 0.158
F 0.989 0.343 0.816
Dy has 6 to 8 N/F at 2.12–2.53 Å (uncounted ones from 2.56); Al has 4 N/F at 1.78–1.89 Å.
By those neighbours, the Dy polyhedra share corners, edges and faces with one another and form a three-dimensional network; the Al polyhedra share corners with one another and form chains. All the bonds between cations and anions together form a three-dimensional network.

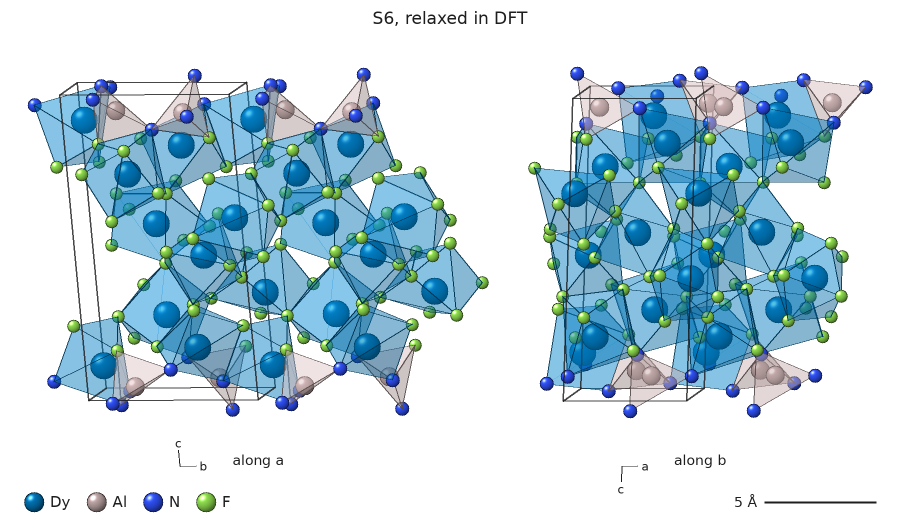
S6, relaxed in DFT, seen along a (left) and along b (right), with its conventional cell outlined. Polyhedra are drawn round Dy and Al.

Volume 13.32 Å³/atom. Energy +10.4 meV/atom above DFT's lowest, where the learned potential had +11.2 above its own lowest of these.
On the final k-mesh, 4×3×2, the largest force is 0.014 eV/Å.
The gap is 4.18 eV, and direct.
The valence top lies at k = (0.000, 0.000, 0.000) in the calculated cell's axes, and is 73% N p, 18% Dy d, 4% Al p and 4% Dy p. Its inverse masses along x, y and z are 2.21, 0.01 and 0.01 per electron mass.
The conduction bottom lies at k = (0.000, 0.000, 0.000) in the calculated cell's axes, and is 39% Dy s, 18% Dy d, 17% N s, 14% F s and 4% Al s. Its inverse masses along x, y and z are 1.81, 2.07 and 1.44 per electron mass.
The relaxation and the bands in r²SCAN+rVV10 took 2434 s on 16 CPU cores (AMD EPYC).
The density of states per eV and atom, smeared by 0.1 eV, against the energy in eV from the valence top. An orbital's share counts only what lies in the atoms' spheres. Energies with no states are left out. Columns: total, N p, F p, Dy p, Dy d.
-7.4: 0.01 0.00 0.01 0.00 0.00
-7.2: 0.26 0.00 0.17 0.01 0.03
-7.0: 0.51 0.00 0.34 0.01 0.05
-6.8: 0.65 0.00 0.44 0.02 0.06
-6.6: 0.83 0.00 0.56 0.02 0.08
-6.4: 0.90 0.00 0.62 0.03 0.09
-6.2: 0.97 0.00 0.68 0.04 0.08
-6.0: 0.99 0.01 0.71 0.05 0.07
-5.8: 1.06 0.01 0.77 0.05 0.07
-5.6: 1.05 0.01 0.78 0.05 0.06
-5.4: 1.05 0.01 0.78 0.05 0.06
-5.2: 1.07 0.01 0.81 0.05 0.05
-5.0: 1.15 0.01 0.89 0.05 0.05
-4.8: 1.18 0.01 0.92 0.05 0.04
-4.6: 1.22 0.01 0.97 0.04 0.03
-4.4: 1.26 0.01 1.01 0.03 0.03
-4.2: 1.11 0.01 0.90 0.03 0.02
-4.0: 0.69 0.01 0.56 0.01 0.01
-3.8: 0.34 0.01 0.27 0.01 0.01
-3.6: 0.11 0.02 0.06 0.00 0.00
-3.4: 0.22 0.07 0.05 0.01 0.01
-3.2: 0.13 0.04 0.03 0.00 0.01
-3.0: 0.17 0.05 0.03 0.01 0.01
-2.8: 0.09 0.03 0.01 0.00 0.01
-2.6: 0.21 0.07 0.03 0.01 0.01
-2.4: 0.05 0.02 0.01 0.00 0.00
-2.2: 0.22 0.09 0.03 0.01 0.01
-2.0: 0.31 0.13 0.03 0.01 0.02
-1.8: 0.17 0.07 0.01 0.01 0.01
-1.6: 0.28 0.12 0.02 0.01 0.03
-1.4: 0.26 0.12 0.02 0.01 0.03
-1.2: 0.33 0.15 0.02 0.02 0.04
-1.0: 0.29 0.14 0.01 0.02 0.03
-0.8: 0.35 0.18 0.01 0.03 0.04
-0.6: 0.45 0.23 0.01 0.03 0.05
-0.4: 0.32 0.17 0.01 0.02 0.04
-0.2: 0.12 0.06 0.00 0.01 0.02
0.0: 0.05 0.03 0.00 0.00 0.01
0.2: 0.01 0.00 0.00 0.00 0.00
4.2: 0.05 0.00 0.00 0.00 0.02
4.4: 0.21 0.01 0.01 0.01 0.12
4.6: 0.21 0.01 0.01 0.01 0.12
4.8: 0.32 0.01 0.02 0.01 0.18
5.0: 0.43 0.01 0.03 0.01 0.26
5.2: 0.49 0.01 0.03 0.01 0.30
5.4: 0.50 0.01 0.03 0.01 0.32
5.6: 0.56 0.01 0.03 0.01 0.36
5.8: 0.66 0.02 0.04 0.02 0.42
6.0: 0.69 0.02 0.04 0.02 0.44
6.2: 0.67 0.02 0.04 0.02 0.43
6.4: 0.67 0.02 0.04 0.02 0.43
6.6: 0.66 0.01 0.04 0.02 0.43
6.8: 0.63 0.01 0.04 0.02 0.42
7.0: 0.61 0.01 0.04 0.02 0.39
7.2: 0.49 0.01 0.04 0.02 0.31
7.4: 0.47 0.01 0.04 0.02 0.29
7.6: 0.52 0.01 0.04 0.02 0.32
7.8: 0.54 0.01 0.05 0.03 0.33
8.0: 0.52 0.01 0.04 0.03 0.32
8.2: 0.51 0.01 0.04 0.03 0.30

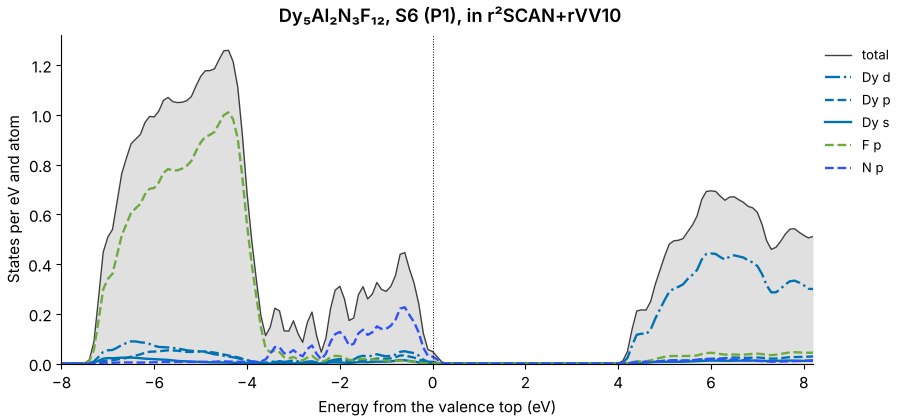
Density of states of S6, smeared by 0.1 eV. The gap on the k-mesh is 4.18 eV. The valence top has most weight on N p, and the conduction bottom on Dy s. No bands along a path were calculated for this cell of 44 atoms.

S61, an ordered state, has 44 atoms in the cell that was calculated.
Its relaxation, from the learned potential's structure, with the volume in Å³/atom, the pressure in GPa, the largest force in eV/Å and the energy in meV/atom above the last step's:
14.233 -1.88 0.390 +5.11
13.950 -0.30 0.398 +3.70
13.950 +0.04 0.086 +2.64
13.951 +0.05 0.076 +2.51
13.950 -0.14 0.141 +2.22
13.945 -0.28 0.240 +1.93
13.936 -0.36 0.328 +1.75
13.940 -0.28 0.246 +1.20
13.936 -0.12 0.250 +0.70
13.924 -0.08 0.181 +0.40
13.910 +0.02 0.121 +0.22
13.913 -0.04 0.097 +0.14
13.922 -0.04 0.077 +0.03
13.916 -0.06 0.034 0.00
Relaxed:
P1; a 5.294, b 7.850, c 14.944, α 80.6, β 89.0, γ 87.8
Dy 0.170 0.968 0.107
Dy 0.698 0.010 0.925
Dy 0.851 0.867 0.403
Dy 0.360 0.091 0.581
Dy 0.800 0.411 0.428
Dy 0.347 0.645 0.577
Dy 0.288 0.686 0.817
Dy 0.792 0.584 0.176
Dy 0.832 0.303 0.707
Dy 0.296 0.209 0.300
Al 0.314 0.613 0.012
Al 0.816 0.611 0.981
Al 0.113 0.271 0.956
Al 0.599 0.246 0.063
N 0.104 0.509 0.933
N 0.590 0.479 0.068
N 0.388 0.139 0.995
N 0.889 0.146 0.032
N 0.539 0.739 0.924
N 0.027 0.723 0.061
F 0.560 0.387 0.578
F 0.157 0.905 0.506
F 0.528 0.632 0.443
F 0.037 0.288 0.543
F 0.628 0.863 0.536
F 0.166 0.431 0.361
F 0.631 0.380 0.292
F 0.001 0.233 0.848
F 0.568 0.179 0.802
F 0.486 0.146 0.175
F 0.500 0.964 0.349
F 0.001 0.617 0.493
F 0.848 0.668 0.317
F 0.722 0.082 0.646
F 0.071 0.538 0.684
F 0.952 0.145 0.393
F 0.298 0.840 0.671
F 0.075 0.362 0.194
F 0.494 0.211 0.446
F 0.201 0.179 0.697
F 0.509 0.793 0.164
F 0.010 0.882 0.835
F 0.557 0.548 0.716
F 0.058 0.983 0.262
Dy has 5 to 9 N/F at 2.11–2.55 Å (uncounted ones from 2.54); Al has 4 N/F at 1.79–1.97 Å.
By those neighbours, the Dy polyhedra share corners, edges and faces with one another and form a three-dimensional network; the Al polyhedra share corners and edges with one another and form chains. All the bonds between cations and anions together form a three-dimensional network.

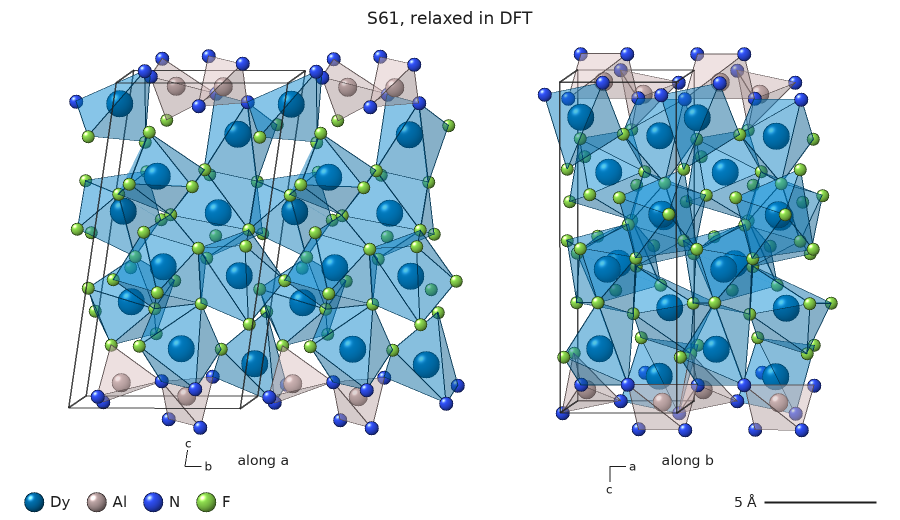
S61, relaxed in DFT, seen along a (left) and along b (right), with its conventional cell outlined. Polyhedra are drawn round Dy and Al.

Volume 13.92 Å³/atom. Energy +22.9 meV/atom above DFT's lowest, where the learned potential had +18.4 above its own lowest of these.
On the final k-mesh, 5×3×2, the largest force is 0.032 eV/Å.
The gap is 2.85 eV, and the smallest direct one 2.85 eV.
The valence top lies at k = (0.000, 0.333, 0.000) in the calculated cell's axes, and is 74% N p, 16% Dy d, 4% Dy p and 4% Al p. Its inverse masses along x, y and z are 1.88, 0.02 and 0.00 per electron mass.
The conduction bottom lies at k = (0.000, 0.000, 0.000) in the calculated cell's axes, and is 36% Dy s, 20% Dy d, 17% N s, 12% F s and 4% Al s. Its inverse masses along x, y and z are 1.85, 1.87 and 1.34 per electron mass.
The relaxation and the bands in r²SCAN+rVV10 took 4521 s on 16 CPU cores (Intel(R) Xeon(R) Processor).
The density of states per eV and atom, smeared by 0.1 eV, against the energy in eV from the valence top. An orbital's share counts only what lies in the atoms' spheres. Energies with no states are left out. Columns: total, N p, F p, Dy p, Dy d.
-8.0: 0.61 0.00 0.42 0.02 0.06
-7.8: 0.66 0.00 0.46 0.03 0.07
-7.6: 0.61 0.00 0.43 0.03 0.06
-7.4: 0.64 0.00 0.45 0.03 0.05
-7.2: 0.79 0.00 0.57 0.04 0.07
-7.0: 0.88 0.00 0.64 0.04 0.07
-6.8: 0.92 0.00 0.68 0.04 0.06
-6.6: 0.99 0.00 0.74 0.04 0.06
-6.4: 1.01 0.00 0.77 0.04 0.06
-6.2: 1.08 0.00 0.83 0.05 0.05
-6.0: 1.08 0.00 0.85 0.05 0.05
-5.8: 1.04 0.00 0.82 0.04 0.04
-5.6: 1.19 0.01 0.94 0.05 0.04
-5.4: 1.24 0.02 0.95 0.05 0.04
-5.2: 1.10 0.02 0.84 0.03 0.03
-5.0: 0.84 0.02 0.63 0.02 0.02
-4.8: 0.62 0.01 0.47 0.01 0.01
-4.6: 0.41 0.04 0.25 0.01 0.01
-4.4: 0.38 0.08 0.16 0.01 0.01
-4.2: 0.13 0.04 0.03 0.00 0.01
-4.0: 0.12 0.04 0.02 0.01 0.01
-3.8: 0.19 0.07 0.02 0.01 0.01
-3.6: 0.12 0.04 0.01 0.01 0.01
-3.4: 0.06 0.02 0.00 0.00 0.00
-3.2: 0.08 0.03 0.01 0.00 0.00
-3.0: 0.12 0.05 0.01 0.00 0.01
-2.8: 0.22 0.09 0.01 0.01 0.01
-2.6: 0.13 0.06 0.01 0.01 0.01
-2.4: 0.16 0.07 0.01 0.01 0.01
-2.2: 0.26 0.12 0.01 0.01 0.03
-2.0: 0.31 0.14 0.01 0.02 0.03
-1.8: 0.28 0.13 0.01 0.02 0.03
-1.6: 0.32 0.16 0.01 0.02 0.03
-1.4: 0.38 0.20 0.01 0.02 0.04
-1.2: 0.25 0.13 0.00 0.01 0.02
-1.0: 0.20 0.11 0.00 0.01 0.02
-0.8: 0.10 0.06 0.00 0.01 0.01
-0.6: 0.03 0.01 0.00 0.00 0.00
-0.4: 0.06 0.04 0.00 0.00 0.01
-0.2: 0.03 0.02 0.00 0.00 0.00
0.0: 0.04 0.02 0.00 0.00 0.00
2.8: 0.01 0.00 0.00 0.00 0.00
3.0: 0.01 0.00 0.00 0.00 0.00
3.2: 0.03 0.00 0.00 0.00 0.00
3.4: 0.06 0.00 0.00 0.00 0.01
3.6: 0.19 0.00 0.01 0.01 0.10
3.8: 0.35 0.01 0.02 0.01 0.19
4.0: 0.36 0.01 0.02 0.01 0.20
4.2: 0.55 0.01 0.03 0.02 0.34
4.4: 0.64 0.01 0.04 0.02 0.40
4.6: 0.71 0.01 0.04 0.02 0.45
4.8: 0.69 0.01 0.04 0.02 0.45
5.0: 0.68 0.01 0.04 0.02 0.45
5.2: 0.65 0.01 0.04 0.02 0.40
5.4: 0.62 0.02 0.04 0.02 0.38
5.6: 0.63 0.02 0.04 0.02 0.39
5.8: 0.66 0.02 0.04 0.02 0.41
6.0: 0.64 0.02 0.04 0.03 0.39
6.2: 0.61 0.01 0.04 0.03 0.37
6.4: 0.62 0.01 0.05 0.03 0.39
6.6: 0.58 0.01 0.05 0.02 0.36
6.8: 0.53 0.01 0.05 0.02 0.32
7.0: 0.48 0.01 0.04 0.02 0.28

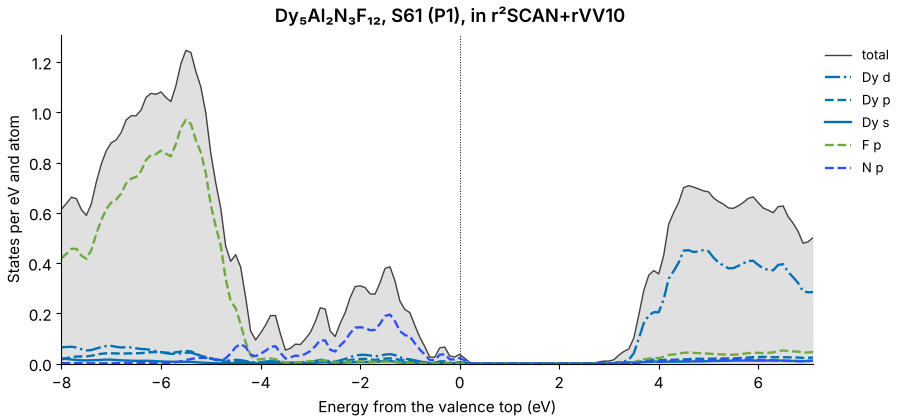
Density of states of S61, smeared by 0.1 eV. The gap on the k-mesh is 2.85 eV. The valence top has most weight on N p, and the conduction bottom on Dy s. No bands along a path were calculated for this cell of 44 atoms.

S7, an ordered state, has 22 atoms in the cell that was calculated.
Its relaxation, from the learned potential's structure, with the volume in Å³/atom, the pressure in GPa, the largest force in eV/Å and the energy in meV/atom above the last step's:
13.610 -1.76 0.308 +2.03
13.338 -0.45 0.333 +0.83
13.323 +0.18 0.048 +0.05
13.330 +0.03 0.009 0.00
Relaxed:
P1; a 5.217, b 6.570, c 8.623, α 85.4, β 87.1, γ 85.1
Dy 0.670 0.195 0.016
Dy 0.705 0.844 0.397
Dy 0.184 0.301 0.340
Dy 0.287 0.025 0.717
Dy 0.277 0.741 0.064
Al 0.314 0.569 0.700
Al 0.750 0.745 0.816
N 0.576 0.726 0.632
N 0.098 0.729 0.820
N 0.531 0.936 0.916
F 0.153 0.436 0.569
F 0.481 0.615 0.291
F 0.939 0.942 0.133
F 0.413 0.020 0.229
F 0.035 0.016 0.481
F 0.808 0.264 0.254
F 0.281 0.380 0.094
F 0.980 0.204 0.844
F 0.669 0.545 0.965
F 0.001 0.618 0.305
F 0.449 0.334 0.785
F 0.497 0.142 0.493
Dy has 6 to 8 N/F at 2.14–2.51 Å (uncounted ones from 2.58); Al has 4 N/F at 1.77–1.89 Å.
By those neighbours, the Dy polyhedra share corners and edges with one another and form a three-dimensional network; the Al polyhedra share corners with one another and form chains. All the bonds between cations and anions together form a three-dimensional network.

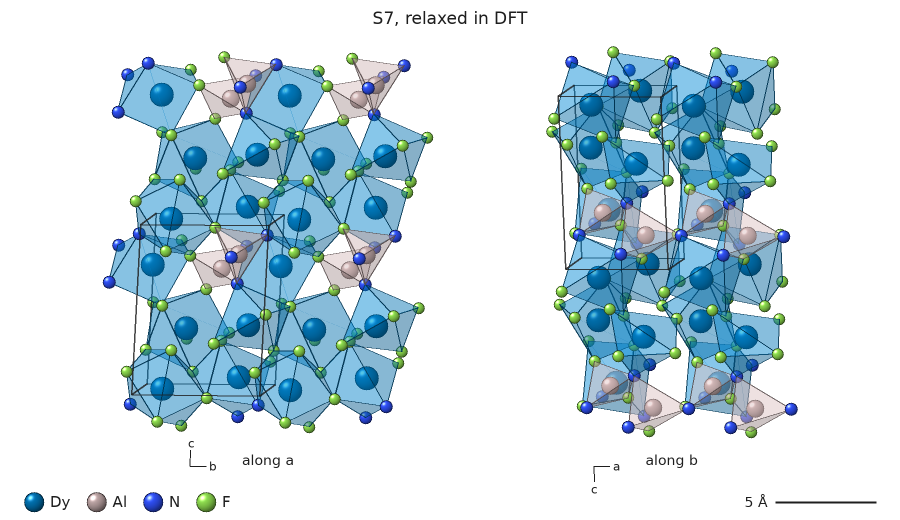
S7, relaxed in DFT, seen along a (left) and along b (right), with its conventional cell outlined. Polyhedra are drawn round Dy and Al.

Volume 13.33 Å³/atom. Energy +16.1 meV/atom above DFT's lowest, where the learned potential had +11.2 above its own lowest of these.
On the final k-mesh, 5×4×3, the largest force is 0.008 eV/Å.
The gap is 4.15 eV, and the smallest direct one 4.30 eV.
The valence top lies at X, and is 63% N p, 21% Dy d, 9% Dy p and 4% F p. Its inverse masses along x, y and z are 0.32, 0.16 and 0.19 per electron mass.
The conduction bottom lies at Γ, and is 37% Dy s, 23% Dy d, 16% F s, 11% N s and 4% Al s. Its inverse masses along x, y and z are 1.77, 1.60 and 1.74 per electron mass.
The relaxation and the bands in r²SCAN+rVV10 took 1022 s on 16 CPU cores (AMD EPYC).
The bands nearest the valence top, in eV from it:
Γ: -2.35 -1.52 -1.36 -1.22 -0.88 -0.58 -0.17 -0.14 4.17 5.13 5.24 5.49 5.55 5.79 6.00 6.02
X: -2.70 -1.73 -1.29 -0.97 -0.71 -0.59 -0.37 0.02 5.03 5.33 5.36 5.49 5.81 5.85 6.04 6.06
Y: -2.33 -1.50 -1.40 -1.22 -0.88 -0.58 -0.21 -0.17 4.67 4.97 5.21 5.40 5.56 5.74 5.87 5.96
Z: -2.48 -1.57 -1.36 -1.30 -0.93 -0.55 -0.20 -0.15 4.84 5.09 5.24 5.49 5.68 5.78 5.98 6.00
R: -2.73 -1.72 -1.32 -1.01 -0.69 -0.52 -0.42 -0.03 5.09 5.30 5.39 5.54 5.74 5.85 5.91 6.05
T: -2.46 -1.54 -1.40 -1.28 -0.92 -0.57 -0.20 -0.19 4.98 5.16 5.18 5.40 5.73 5.84 5.92 6.03
U: -2.68 -1.76 -1.34 -0.99 -0.72 -0.52 -0.43 -0.01 5.10 5.26 5.39 5.44 5.72 5.93 6.06 6.11
V: -2.74 -1.69 -1.26 -0.97 -0.70 -0.56 -0.37 -0.02 5.03 5.40 5.43 5.50 5.73 5.79 5.96 6.04
0.5 of the way from Γ to X: -2.46 -1.75 -1.30 -1.00 -0.81 -0.58 -0.31 -0.06 4.68 5.14 5.33 5.54 5.60 5.84 5.87 6.00
0.5 of the way from Y to Γ: -2.34 -1.51 -1.38 -1.22 -0.88 -0.58 -0.19 -0.15 4.37 5.09 5.22 5.44 5.56 5.84 5.88 5.99
0.5 of the way from Γ to Z: -2.41 -1.55 -1.36 -1.25 -0.91 -0.56 -0.18 -0.15 4.47 5.14 5.23 5.49 5.57 5.79 5.99 6.05
0.5 of the way from R to Γ: -2.46 -1.78 -1.32 -1.02 -0.80 -0.57 -0.33 -0.10 4.95 5.17 5.36 5.42 5.57 5.86 5.92 5.97
0.5 of the way from Γ to T: -2.40 -1.54 -1.38 -1.24 -0.91 -0.56 -0.20 -0.17 4.59 5.13 5.20 5.50 5.65 5.84 5.92 5.97
0.5 of the way from U to Γ: -2.46 -1.78 -1.33 -1.01 -0.81 -0.58 -0.32 -0.08 4.87 5.17 5.36 5.48 5.62 5.74 5.89 6.03
0.5 of the way from Γ to V: -2.46 -1.75 -1.28 -1.00 -0.81 -0.57 -0.31 -0.08 4.81 5.10 5.35 5.45 5.59 5.80 5.90 6.04
The density of states per eV and atom, smeared by 0.1 eV, against the energy in eV from the valence top. An orbital's share counts only what lies in the atoms' spheres. Energies with no states are left out. Columns: total, N p, F p, Dy p, Dy d.
-7.8: 0.15 0.00 0.10 0.00 0.01
-7.6: 0.29 0.00 0.20 0.01 0.01
-7.4: 0.01 0.00 0.01 0.00 0.00
-7.2: 0.02 0.00 0.01 0.00 0.00
-7.0: 0.33 0.00 0.23 0.01 0.02
-6.8: 0.63 0.00 0.43 0.02 0.04
-6.6: 0.84 0.00 0.58 0.02 0.07
-6.4: 0.80 0.00 0.55 0.03 0.07
-6.2: 0.85 0.00 0.59 0.03 0.07
-6.0: 0.95 0.00 0.68 0.04 0.07
-5.8: 0.99 0.00 0.72 0.04 0.06
-5.6: 0.91 0.00 0.67 0.04 0.05
-5.4: 0.99 0.00 0.74 0.04 0.06
-5.2: 1.06 0.00 0.81 0.04 0.06
-5.0: 1.24 0.00 0.96 0.05 0.06
-4.8: 1.21 0.01 0.94 0.05 0.06
-4.6: 1.15 0.00 0.91 0.04 0.04
-4.4: 1.18 0.01 0.94 0.04 0.03
-4.2: 1.00 0.01 0.80 0.02 0.02
-4.0: 0.88 0.00 0.72 0.01 0.02
-3.8: 0.26 0.00 0.21 0.00 0.00
-3.6: 0.31 0.01 0.25 0.00 0.01
-3.4: 0.43 0.06 0.25 0.01 0.01
-3.2: 0.30 0.08 0.09 0.01 0.01
-3.0: 0.03 0.01 0.01 0.00 0.00
-2.8: 0.05 0.02 0.00 0.00 0.00
-2.6: 0.18 0.07 0.02 0.01 0.01
-2.4: 0.20 0.08 0.02 0.01 0.02
-2.2: 0.02 0.01 0.00 0.00 0.00
-2.0: 0.02 0.01 0.00 0.00 0.00
-1.8: 0.26 0.11 0.02 0.02 0.02
-1.6: 0.16 0.07 0.01 0.01 0.01
-1.4: 0.31 0.14 0.01 0.02 0.03
-1.2: 0.30 0.14 0.01 0.02 0.03
-1.0: 0.41 0.19 0.02 0.03 0.04
-0.8: 0.29 0.13 0.01 0.02 0.03
-0.6: 0.44 0.21 0.02 0.04 0.07
-0.4: 0.34 0.16 0.01 0.02 0.06
-0.2: 0.42 0.21 0.01 0.03 0.07
0.0: 0.24 0.12 0.01 0.01 0.04
0.2: 0.01 0.01 0.00 0.00 0.00
4.2: 0.01 0.00 0.00 0.00 0.00
4.4: 0.02 0.00 0.00 0.00 0.00
4.6: 0.05 0.00 0.00 0.00 0.01
4.8: 0.11 0.00 0.01 0.00 0.04
5.0: 0.31 0.01 0.02 0.01 0.18
5.2: 0.56 0.01 0.04 0.01 0.35
5.4: 0.58 0.01 0.03 0.01 0.35
5.6: 0.48 0.01 0.03 0.01 0.29
5.8: 0.72 0.01 0.04 0.02 0.46
6.0: 0.83 0.02 0.05 0.02 0.54
6.2: 0.53 0.01 0.03 0.02 0.34
6.4: 0.53 0.01 0.03 0.02 0.33
6.6: 0.57 0.01 0.03 0.02 0.35
6.8: 0.59 0.01 0.04 0.02 0.37
7.0: 0.54 0.01 0.04 0.02 0.33
7.2: 0.63 0.01 0.04 0.03 0.39
7.4: 0.60 0.01 0.04 0.03 0.37
7.6: 0.60 0.01 0.04 0.02 0.37
7.8: 0.59 0.01 0.04 0.02 0.36
8.0: 0.52 0.01 0.04 0.02 0.31
8.2: 0.52 0.01 0.04 0.03 0.32
8.4: 0.45 0.01 0.04 0.02 0.27
8.6: 0.54 0.01 0.05 0.03 0.30

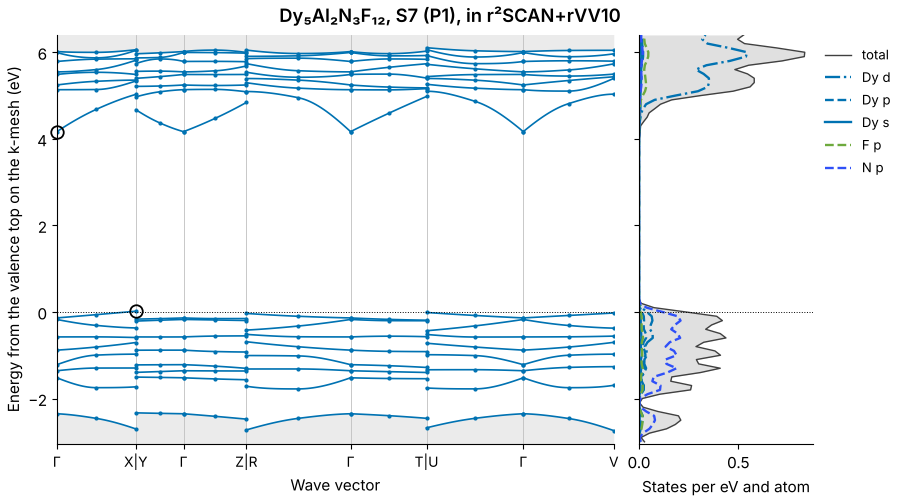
Bands and density of states of S7, in its cell of 22 atoms. The gap is 4.15 eV and indirect. The valence top lies at X with most weight on N p, and the conduction bottom at Γ with most on Dy s. Dots are calculated levels and lines join them in order of energy; only 16 bands round the valence top were kept, and any others lie in the grey areas. Rings mark the band edges.

S704, an ordered state, has 22 atoms in the cell that was calculated.
Relaxed:
P1; a 5.763, b 5.777, c 10.101, α 92.7, β 92.7, γ 119.3
Dy 0.278 0.876 0.278
Dy 0.822 0.438 0.513
Dy 0.592 0.529 0.112
Dy 0.232 0.835 0.929
Dy 0.883 0.157 0.810
Al 0.182 0.112 0.572
Al 0.495 0.771 0.574
N 0.456 0.441 0.556
N 0.839 0.070 0.586
N 0.229 0.835 0.500
F 0.210 0.076 0.760
F 0.256 0.115 0.106
F 0.473 0.819 0.760
F 0.528 0.875 0.099
F 0.258 0.456 0.938
F 0.954 0.544 0.754
F 0.332 0.531 0.268
F 0.004 0.594 0.097
F 0.612 0.236 0.937
F 0.653 0.276 0.298
F 0.841 0.826 0.937
F 0.870 0.808 0.279
Dy has 5 to 9 N/F at 2.16–2.54 Å; Al has 4 N/F at 1.80–1.93 Å.
By those neighbours, the Dy polyhedra share corners, edges and faces with one another and form a three-dimensional network; the Al polyhedra share corners with one another and form sheets. All the bonds between cations and anions together form a three-dimensional network.
Volume 13.27 Å³/atom. Energy +31.4 meV/atom above DFT's lowest, where the learned potential had +39.0 above its own lowest of these.
On the final k-mesh, 5×5×3, the largest force is 0.018 eV/Å.
The gap is 3.95 eV, and the smallest direct one 4.00 eV.
The valence top lies at R_2, and is 76% N p, 14% Dy d and 5% F p. Its inverse masses along x, y and z are 0.00, 0.18 and 0.01 per electron mass.
The conduction bottom lies at Γ, and is 33% Dy s, 30% Dy d, 13% N s, 11% F s and 4% Al s. Its inverse masses along x, y and z are 1.91, 1.73 and 1.39 per electron mass.
The relaxation and the bands in r²SCAN+rVV10 took 841 s on 16 CPU cores (Intel(R) Xeon(R) Processor).

S8, an ordered state, has 44 atoms in the cell that was calculated.
Its relaxation, from the learned potential's structure, with the volume in Å³/atom, the pressure in GPa, the largest force in eV/Å and the energy in meV/atom above the last step's:
13.329 -1.87 0.316 +1.78
13.090 +0.06 0.033 0.00
Relaxed:
P1; a 5.532, b 7.806, c 13.580, α 81.2, β 88.3, γ 83.6
Dy 0.023 0.022 0.127
Dy 0.533 0.086 0.903
Dy 0.905 0.935 0.419
Dy 0.438 0.700 0.575
Dy 0.912 0.443 0.470
Dy 0.439 0.149 0.600
Dy 0.300 0.704 0.838
Dy 0.803 0.602 0.200
Dy 0.871 0.442 0.757
Dy 0.364 0.298 0.280
Al 0.841 0.715 0.962
Al 0.343 0.687 0.073
Al 0.053 0.308 0.959
Al 0.550 0.281 0.071
N 0.995 0.536 0.900
N 0.500 0.477 0.133
N 0.298 0.179 0.030
N 0.798 0.185 0.999
N 0.008 0.748 0.074
N 0.508 0.785 0.958
F 0.562 0.065 0.374
F 0.145 0.678 0.468
F 0.803 0.181 0.500
F 0.250 0.271 0.450
F 0.610 0.687 0.729
F 0.141 0.229 0.837
F 0.675 0.909 0.569
F 0.091 0.302 0.629
F 0.181 0.613 0.695
F 0.634 0.136 0.188
F 0.095 0.517 0.321
F 0.656 0.427 0.344
F 0.656 0.209 0.729
F 0.344 0.970 0.736
F 0.207 0.953 0.540
F 0.827 0.577 0.598
F 0.668 0.707 0.433
F 0.885 0.837 0.272
F 0.124 0.075 0.302
F 0.509 0.425 0.553
F 0.430 0.811 0.168
F 0.937 0.888 0.867
F 0.516 0.427 0.846
F 0.018 0.347 0.184
Dy has 5 to 9 N/F at 2.11–2.56 Å (uncounted ones from 2.65); Al has 4 N/F at 1.81–1.89 Å.
By those neighbours, the Dy polyhedra share corners, edges and faces with one another and form a three-dimensional network; the Al polyhedra share corners with one another and form chains. All the bonds between cations and anions together form a three-dimensional network.

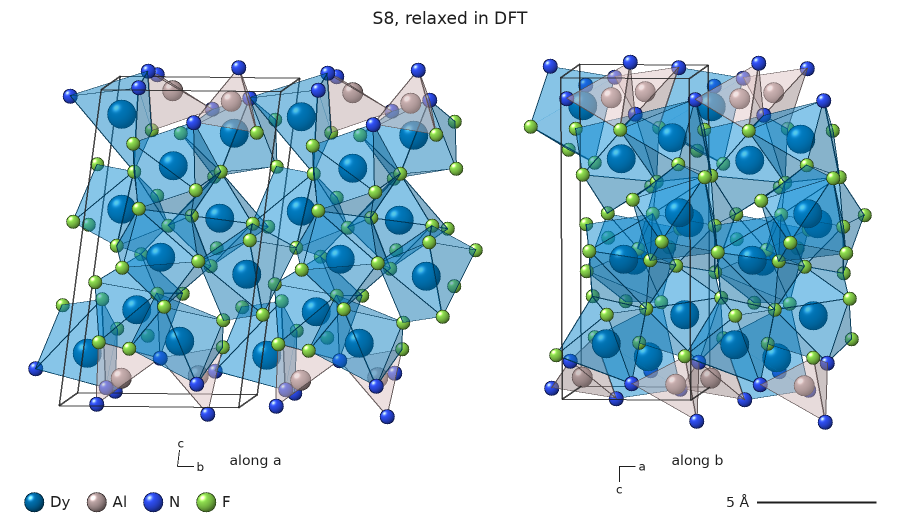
S8, relaxed in DFT, seen along a (left) and along b (right), with its conventional cell outlined. Polyhedra are drawn round Dy and Al.

Volume 13.09 Å³/atom. Energy +9.9 meV/atom above DFT's lowest, where the learned potential had +11.6 above its own lowest of these.
On the final k-mesh, 4×3×2, the largest force is 0.033 eV/Å.
The gap is 4.02 eV, and direct.
The valence top lies at k = (0.000, 0.000, 0.000) in the calculated cell's axes, and is 75% N p, 15% Dy d, 5% Al p and 4% Dy p. Its inverse masses along x, y and z are 2.17, 0.04 and 0.00 per electron mass.
The conduction bottom lies at k = (0.000, 0.000, 0.000) in the calculated cell's axes, and is 38% Dy s, 26% Dy d, 14% F s, 12% N s and 3% N p. Its inverse masses along x, y and z are 1.64, 2.03 and 1.53 per electron mass.
The relaxation and the bands in r²SCAN+rVV10 took 1739 s on 16 CPU cores (AMD EPYC).
The density of states per eV and atom, smeared by 0.1 eV, against the energy in eV from the valence top. An orbital's share counts only what lies in the atoms' spheres. Energies with no states are left out. Columns: total, N p, F p, Dy p, Dy d.
-7.8: 0.12 0.00 0.08 0.00 0.01
-7.6: 0.40 0.00 0.27 0.01 0.05
-7.4: 0.43 0.00 0.29 0.01 0.05
-7.2: 0.45 0.00 0.31 0.01 0.05
-7.0: 0.60 0.00 0.41 0.02 0.06
-6.8: 0.69 0.00 0.48 0.03 0.06
-6.6: 0.80 0.01 0.56 0.03 0.07
-6.4: 0.93 0.01 0.66 0.04 0.07
-6.2: 1.07 0.01 0.76 0.05 0.07
-6.0: 1.10 0.01 0.80 0.06 0.06
-5.8: 1.07 0.01 0.80 0.06 0.06
-5.6: 1.17 0.01 0.88 0.05 0.06
-5.4: 1.19 0.01 0.91 0.05 0.05
-5.2: 1.10 0.00 0.87 0.04 0.04
-5.0: 1.06 0.01 0.84 0.04 0.04
-4.8: 1.01 0.01 0.80 0.03 0.03
-4.6: 0.99 0.01 0.80 0.03 0.03
-4.4: 0.91 0.01 0.74 0.02 0.02
-4.2: 0.78 0.01 0.62 0.01 0.02
-4.0: 0.40 0.00 0.32 0.00 0.01
-3.8: 0.10 0.01 0.07 0.00 0.00
-3.6: 0.08 0.02 0.02 0.00 0.00
-3.4: 0.21 0.07 0.04 0.01 0.01
-3.2: 0.17 0.06 0.03 0.01 0.01
-3.0: 0.14 0.05 0.02 0.01 0.01
-2.8: 0.14 0.05 0.02 0.00 0.01
-2.6: 0.14 0.05 0.02 0.00 0.01
-2.4: 0.10 0.04 0.01 0.00 0.01
-2.2: 0.22 0.09 0.02 0.01 0.01
-2.0: 0.30 0.12 0.03 0.01 0.02
-1.8: 0.14 0.06 0.01 0.01 0.01
-1.6: 0.28 0.12 0.02 0.01 0.03
-1.4: 0.30 0.14 0.02 0.02 0.03
-1.2: 0.29 0.13 0.01 0.02 0.03
-1.0: 0.35 0.17 0.01 0.02 0.04
-0.8: 0.39 0.19 0.01 0.03 0.04
-0.6: 0.35 0.18 0.01 0.02 0.04
-0.4: 0.31 0.16 0.01 0.02 0.04
-0.2: 0.10 0.05 0.00 0.01 0.01
0.0: 0.05 0.03 0.00 0.00 0.01
0.2: 0.01 0.00 0.00 0.00 0.00
4.0: 0.01 0.00 0.00 0.00 0.00
4.2: 0.08 0.00 0.00 0.00 0.05
4.4: 0.30 0.01 0.02 0.01 0.18
4.6: 0.27 0.01 0.01 0.01 0.15
4.8: 0.47 0.01 0.03 0.01 0.30
5.0: 0.55 0.01 0.04 0.01 0.35
5.2: 0.59 0.01 0.04 0.02 0.37
5.4: 0.61 0.01 0.03 0.02 0.38
5.6: 0.61 0.02 0.03 0.02 0.39
5.8: 0.61 0.01 0.03 0.02 0.40
6.0: 0.70 0.02 0.04 0.02 0.46
6.2: 0.67 0.01 0.04 0.02 0.44
6.4: 0.63 0.01 0.04 0.02 0.42
6.6: 0.66 0.01 0.04 0.02 0.43
6.8: 0.62 0.01 0.04 0.02 0.40
7.0: 0.53 0.01 0.04 0.02 0.35
7.2: 0.56 0.01 0.05 0.02 0.36
7.4: 0.54 0.01 0.05 0.02 0.34
7.6: 0.51 0.01 0.04 0.03 0.31
7.8: 0.50 0.01 0.04 0.03 0.30
8.0: 0.52 0.02 0.05 0.03 0.31

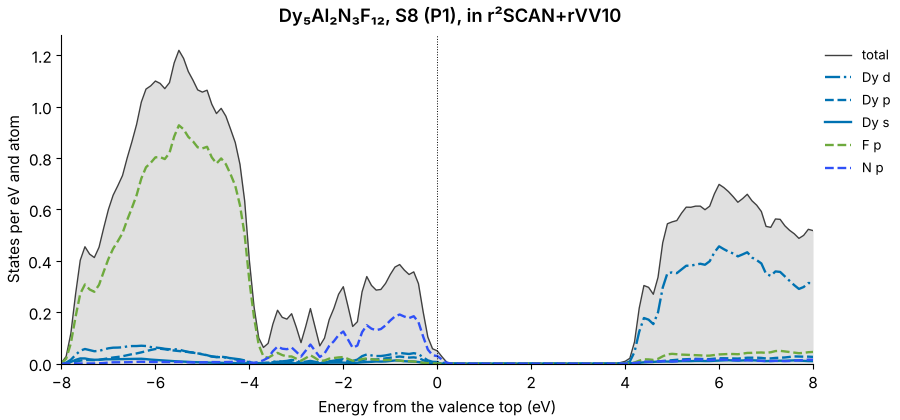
Density of states of S8, smeared by 0.1 eV. The gap on the k-mesh is 4.02 eV. The valence top has most weight on N p, and the conduction bottom on Dy s. No bands along a path were calculated for this cell of 44 atoms.
